# The electronic structure of KV12Ag2Au9O36, state by state

The nominal charges in KV12Ag2Au9O36 are K +1, V +5, Ag +1, Au +1 and O -2. A search with a learned interatomic potential found its low states, of which a few were chosen to stand for the rest. The states were relaxed in DFT (VASP 6.6.1, r²SCAN+rVV10, PAW, a cutoff of 600 eV, no spin-orbit coupling and no U), keeping their symmetry. They were picked by the potential's energies, as the lowest states of the close polymorphs and of some unlike ones, with samples of the orderings, so some low states are left out. The relaxations used a coarser k-mesh than the final energies and bands. A structure is given by its space group, its conventional cell in Å and degrees, and one atom of each site, with its Wyckoff position and fractional coordinates. Wave vectors and meshes refer to the primitive cell that was calculated, which isn't always the one printed. An atom's neighbours are those within 1.2 times the distance of its nearest, with each distance scaled by the two atoms' covalent radii, and any within the sum of those radii.

F1-1, one ordering of polymorph F1, has 60 atoms in the cell that was calculated.
Its relaxation, from the learned potential's structure, with the volume in Å³/atom, the pressure in GPa, the largest force in eV/Å and the energy in meV/atom above the last step's:
14.631 -0.83 0.469 +1.99
14.377 +0.01 0.435 +0.97
14.307 +0.08 0.178 +0.53
14.368 -0.14 0.120 +0.12
14.353 +0.03 0.085 +0.12
14.350 -0.04 0.025 0.00
Relaxed:
P-1; a 8.278, b 8.282, c 13.222, α 97.5, β 103.1, γ 98.3
K 1f 0.500 0.000 0.500
V 2i 0.672 0.722 0.839
V 2i 0.995 0.947 0.160
V 2i 0.163 0.233 0.343
V 2i 0.498 0.441 0.656
V 2i 0.343 0.383 0.840
V 2i 0.837 0.894 0.344
Ag 2i 0.161 0.661 0.500
Au 2i 0.402 0.904 0.741
Au 1d 0.500 0.000 0.000
Au 2i 0.913 0.426 0.255
Au 2i 0.165 0.660 0.002
Au 2i 0.758 0.258 0.741
O 2i 0.544 0.862 0.877
O 2i 0.265 0.954 0.607
O 2i 0.490 0.539 0.796
O 2i 0.879 0.002 0.063
O 2i 0.462 0.329 0.936
O 2i 0.842 0.795 0.204
O 2i 0.049 0.378 0.389
O 2i 0.777 0.472 0.119
O 2i 0.980 0.054 0.297
O 2i 0.373 0.509 0.566
O 2i 0.966 0.829 0.434
O 2i 0.355 0.278 0.700
O 2i 0.890 0.206 0.877
O 2i 0.618 0.306 0.608
O 2i 0.817 0.879 0.794
O 2i 0.209 0.329 0.063
O 2i 0.312 0.384 0.297
O 2i 0.720 0.820 0.559
K has 6 O at 2.57–2.67 Å; V has 5 O at 1.58–1.98 Å, not counting any longer bonds; Ag has 6 O at 2.38–2.57 Å; Au has 2 O at 2.00–2.01 Å.
By those neighbours, no two K share an anion; the V polyhedra share corners and edges with one another and form chains; the Ag polyhedra share edges with one another and form isolated groups; the Au polyhedra share corners with one another and form isolated groups. All the bonds between cations and anions together form a three-dimensional network.

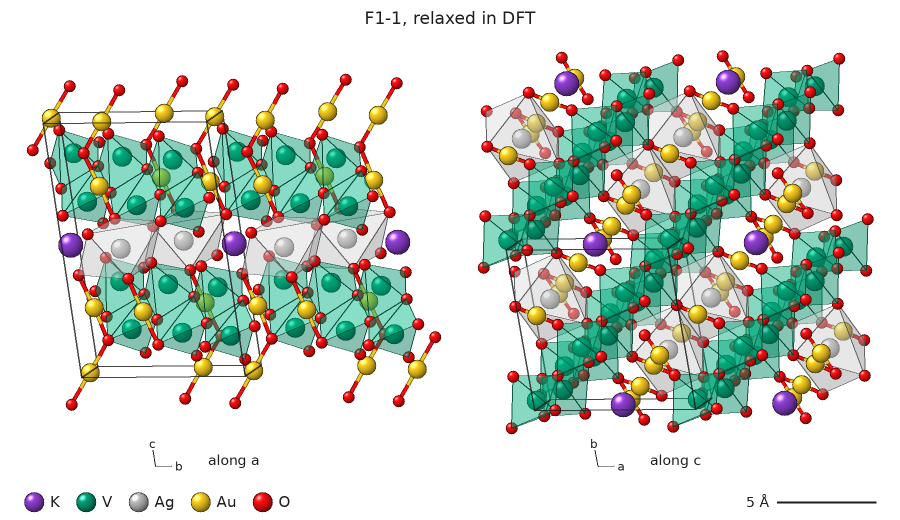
F1-1, relaxed in DFT, seen along a (left) and along c (right), with its conventional cell outlined. Polyhedra are drawn round V and Ag, and the bonds of K are left out.

Volume 14.35 Å³/atom. Energy +14.5 meV/atom above DFT's lowest, where the learned potential had 0.0 above its own lowest of these.
On the final k-mesh, 3×3×2, the largest force is 0.026 eV/Å.
The gap is 1.53 eV, and direct to within 0.005 eV.
The valence top lies at k = (0.000, 0.333, 0.000) in the calculated cell's axes, and is 65% Au d, 14% O p, 12% Au s and 5% V d. Its inverse masses along x, y and z are 0.58, 0.32 and 0.06 per electron mass.
The conduction bottom lies at k = (0.333, 0.000, 0.000) in the calculated cell's axes, and is 85% V d and 11% O p. Its inverse masses along x, y and z are 0.17, 0.12 and 0.15 per electron mass.
The relaxation and the bands in r²SCAN+rVV10 took 10587 s on 16 CPU cores (AMD EPYC).
In our DFT code, on that code's own k-mesh, r²SCAN without rVV10 gives a gap of 1.47 eV and the hybrid with 17.7% exact exchange 2.68 eV. That share is 1/ε∞, with ε∞ = 5.66 from r²SCAN's linear response for S420, since this one's own ε∞ wasn't calculated. Adding the shift gives 2.74 eV.
The density of states per eV and atom, smeared by 0.1 eV, against the energy in eV from the valence top. An orbital's share counts only what lies in the atoms' spheres. Energies with no states are left out. Columns: total, O p, V d, Ag d, Au d.
-7.6: 0.01 0.01 0.00 0.00 0.00
-7.4: 0.31 0.14 0.01 0.00 0.08
-7.2: 0.17 0.08 0.01 0.00 0.05
-7.0: 0.02 0.01 0.00 0.00 0.00
-6.8: 0.46 0.23 0.05 0.00 0.06
-6.6: 0.99 0.49 0.11 0.00 0.14
-6.4: 0.45 0.24 0.06 0.00 0.02
-6.2: 0.20 0.11 0.03 0.00 0.01
-6.0: 0.33 0.17 0.04 0.00 0.02
-5.8: 0.83 0.42 0.12 0.00 0.08
-5.6: 0.54 0.26 0.08 0.00 0.04
-5.4: 0.78 0.37 0.12 0.01 0.06
-5.2: 0.91 0.44 0.14 0.01 0.07
-5.0: 0.77 0.38 0.11 0.01 0.07
-4.8: 0.78 0.39 0.11 0.01 0.08
-4.6: 0.87 0.44 0.11 0.02 0.08
-4.4: 0.69 0.36 0.08 0.01 0.06
-4.2: 0.84 0.44 0.12 0.01 0.07
-4.0: 0.77 0.41 0.11 0.01 0.06
-3.8: 0.85 0.45 0.11 0.01 0.07
-3.6: 0.81 0.44 0.09 0.01 0.07
-3.4: 0.86 0.46 0.08 0.01 0.10
-3.2: 0.95 0.50 0.08 0.01 0.12
-3.0: 1.02 0.50 0.08 0.02 0.18
-2.8: 0.86 0.39 0.05 0.02 0.22
-2.6: 1.09 0.38 0.03 0.03 0.45
-2.4: 1.58 0.49 0.03 0.06 0.70
-2.2: 1.27 0.42 0.03 0.08 0.52
-2.0: 1.20 0.36 0.03 0.14 0.47
-1.8: 1.14 0.25 0.03 0.22 0.45
-1.6: 0.99 0.18 0.03 0.20 0.44
-1.4: 1.07 0.20 0.03 0.12 0.57
-1.2: 0.58 0.12 0.02 0.07 0.26
-1.0: 0.38 0.07 0.02 0.07 0.15
-0.8: 0.67 0.14 0.05 0.16 0.22
-0.6: 0.63 0.14 0.04 0.11 0.22
-0.4: 0.25 0.05 0.01 0.02 0.10
-0.2: 0.11 0.02 0.00 0.00 0.05
0.0: 0.10 0.01 0.00 0.00 0.05
0.2: 0.01 0.00 0.00 0.00 0.00
1.4: 0.13 0.01 0.09 0.00 0.00
1.6: 0.84 0.10 0.60 0.00 0.01
1.8: 0.74 0.11 0.51 0.00 0.02
2.0: 0.28 0.05 0.18 0.00 0.01
2.2: 0.03 0.00 0.02 0.00 0.00
2.4: 0.42 0.05 0.28 0.00 0.01
2.6: 1.02 0.14 0.68 0.00 0.02
2.8: 0.57 0.09 0.35 0.00 0.02
3.0: 0.48 0.09 0.26 0.00 0.02
3.2: 0.77 0.16 0.44 0.00 0.01
3.4: 0.77 0.16 0.44 0.00 0.01
3.6: 0.57 0.11 0.31 0.00 0.01
3.8: 0.55 0.11 0.27 0.00 0.01
4.0: 0.54 0.11 0.25 0.00 0.02
4.2: 0.32 0.06 0.14 0.00 0.02
4.4: 0.39 0.08 0.17 0.00 0.02
4.6: 0.60 0.14 0.25 0.00 0.03
4.8: 0.63 0.15 0.25 0.00 0.03
5.0: 0.50 0.12 0.20 0.00 0.02

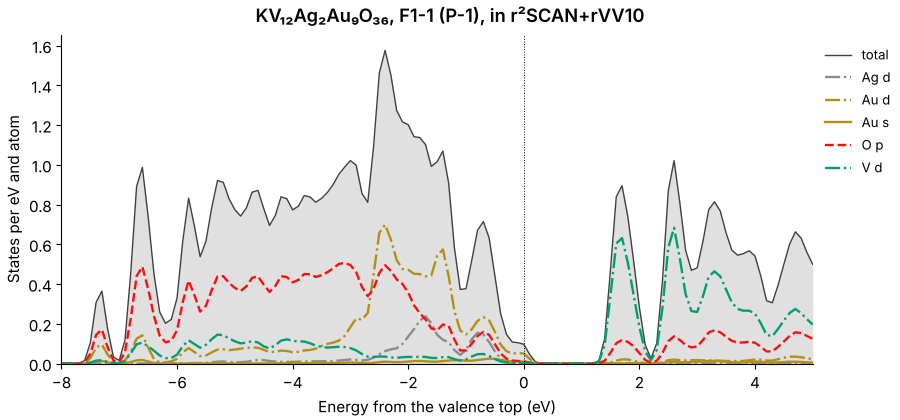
Density of states of F1-1, smeared by 0.1 eV. The gap on the k-mesh is 1.53 eV. The valence top has most weight on Au d, and the conduction bottom on V d. No bands along a path were calculated for this cell of 60 atoms.

F1-4, an ordering of polymorph F1, has 60 atoms in the cell that was calculated.
Its relaxation, from the learned potential's structure, with the volume in Å³/atom, the pressure in GPa, the largest force in eV/Å and the energy in meV/atom above the last step's:
14.934 -0.79 0.242 +1.71
14.637 +0.09 0.245 +1.44
14.691 0.00 0.136 +0.58
14.860 -0.28 0.182 +1.09
14.779 +0.01 0.088 +0.22
14.845 -0.24 0.082 +0.39
14.786 -0.10 0.079 +0.06
14.770 -0.08 0.192 +0.23
14.775 -0.05 0.018 0.00
Relaxed:
P-1; a 8.422, b 8.444, c 12.928, α 88.2, β 77.8, γ 80.5
K 1e 0.500 0.500 0.000
V 2i 0.806 0.521 0.159
V 2i 0.859 0.806 0.836
V 2i 0.822 0.042 0.656
V 2i 0.848 0.296 0.344
V 2i 0.465 0.855 0.158
V 2i 0.491 0.378 0.659
Ag 2i 0.155 0.845 0.999
Au 2i 0.983 0.754 0.231
Au 1g 0.000 0.500 0.500
Au 2i 0.332 0.399 0.243
Au 2i 0.328 0.934 0.769
Au 2i 0.338 0.155 0.504
O 2i 0.931 0.654 0.107
O 2i 0.036 0.837 0.359
O 2i 0.961 0.361 0.207
O 2i 0.920 0.896 0.928
O 2i 0.954 0.851 0.690
O 2i 0.862 0.350 0.464
O 2i 0.283 0.314 0.112
O 2i 0.380 0.488 0.370
O 2i 0.291 0.026 0.208
O 2i 0.229 0.586 0.934
O 2i 0.391 0.792 0.064
O 2i 0.397 0.334 0.807
O 2i 0.285 0.833 0.644
O 2i 0.385 0.033 0.891
O 2i 0.288 0.518 0.693
O 2i 0.201 0.008 0.462
O 2i 0.468 0.306 0.546
O 2i 0.369 0.802 0.303
K has 6 O at 2.58–2.76 Å; V has 5 O at 1.62–1.97 Å, not counting any longer bonds; Ag has 4 O at 2.29–2.35 Å; Au has 2 O at 1.97–2.00 Å.
By those neighbours, no two K share an anion; the V polyhedra share corners and edges with one another and form chains; the Ag polyhedra share edges with one another and form isolated groups; no two Au share an anion. All the bonds between cations and anions together form a three-dimensional network.

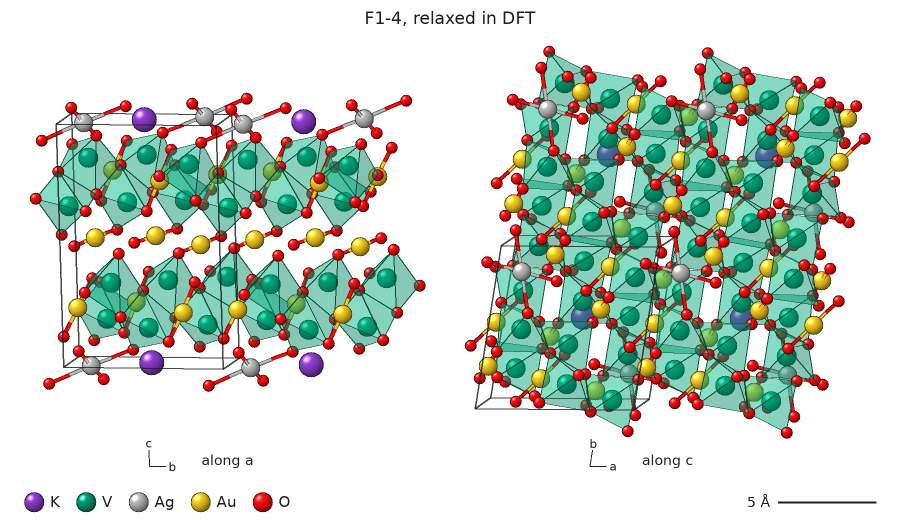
F1-4, relaxed in DFT, seen along a (left) and along c (right), with its conventional cell outlined. Polyhedra are drawn round V, and the bonds of K are left out.

Volume 14.77 Å³/atom. Energy +1.0 meV/atom above DFT's lowest, where the learned potential had +4.6 above its own lowest of these.
On the final k-mesh, 3×3×2, the largest force is 0.020 eV/Å.
The gap is 1.87 eV, and direct to within 0.005 eV.
The valence top lies at k = (0.333, 0.000, 0.500) in the calculated cell's axes, and is 58% Au d, 19% O p, 12% Au s, 7% Ag d and 3% V d. Its inverse masses along x, y and z are 0.36, 0.61 and 0.07 per electron mass.
The conduction bottom lies at k = (0.000, 0.333, 0.000) in the calculated cell's axes, and is 85% V d and 11% O p. Its inverse masses along x, y and z are 0.31, 0.21 and 0.16 per electron mass.
The relaxation and the bands in r²SCAN+rVV10 took 16148 s on 16 CPU cores (AMD EPYC).
In our DFT code, on that code's own k-mesh, r²SCAN without rVV10 gives a gap of 1.81 eV and the hybrid with 17.7% exact exchange 3.04 eV. That share is 1/ε∞, with ε∞ = 5.66 from r²SCAN's linear response for S420, since this one's own ε∞ wasn't calculated. Adding the shift gives 3.11 eV.
The density of states per eV and atom, smeared by 0.1 eV, against the energy in eV from the valence top. An orbital's share counts only what lies in the atoms' spheres. Energies with no states are left out. Columns: total, O p, V d, Ag d, Au d.
-6.8: 0.01 0.00 0.00 0.00 0.00
-6.6: 0.31 0.16 0.04 0.00 0.05
-6.4: 0.89 0.45 0.12 0.00 0.12
-6.2: 0.93 0.46 0.11 0.00 0.15
-6.0: 0.32 0.17 0.05 0.00 0.02
-5.8: 0.06 0.03 0.01 0.00 0.00
-5.6: 0.35 0.19 0.06 0.00 0.01
-5.4: 0.57 0.29 0.09 0.00 0.03
-5.2: 0.85 0.39 0.12 0.01 0.09
-5.0: 1.03 0.47 0.14 0.01 0.13
-4.8: 0.87 0.41 0.13 0.01 0.09
-4.6: 0.86 0.42 0.13 0.02 0.07
-4.4: 1.05 0.52 0.15 0.03 0.09
-4.2: 1.08 0.55 0.13 0.02 0.12
-4.0: 0.97 0.49 0.09 0.01 0.13
-3.8: 0.77 0.39 0.06 0.01 0.10
-3.6: 0.66 0.34 0.06 0.01 0.08
-3.4: 0.79 0.42 0.07 0.02 0.08
-3.2: 0.81 0.43 0.07 0.02 0.08
-3.0: 0.73 0.39 0.06 0.02 0.08
-2.8: 0.82 0.43 0.06 0.03 0.10
-2.6: 0.99 0.47 0.05 0.04 0.19
-2.4: 1.12 0.46 0.04 0.04 0.33
-2.2: 1.21 0.41 0.03 0.04 0.51
-2.0: 1.24 0.33 0.02 0.04 0.63
-1.8: 1.08 0.37 0.02 0.05 0.44
-1.6: 1.00 0.19 0.02 0.15 0.46
-1.4: 0.99 0.15 0.03 0.24 0.42
-1.2: 0.76 0.17 0.04 0.15 0.27
-1.0: 1.21 0.31 0.09 0.12 0.50
-0.8: 1.24 0.35 0.10 0.08 0.52
-0.6: 0.64 0.18 0.04 0.04 0.26
-0.4: 0.35 0.07 0.01 0.05 0.13
-0.2: 0.39 0.07 0.03 0.12 0.09
0.0: 0.18 0.03 0.01 0.05 0.05
0.2: 0.01 0.00 0.00 0.00 0.00
1.8: 0.12 0.01 0.09 0.00 0.00
2.0: 0.50 0.06 0.36 0.00 0.01
2.2: 0.61 0.09 0.42 0.00 0.01
2.4: 0.55 0.09 0.37 0.00 0.01
2.6: 0.76 0.13 0.50 0.00 0.01
2.8: 0.79 0.13 0.52 0.00 0.02
3.0: 0.65 0.11 0.41 0.00 0.02
3.2: 0.64 0.11 0.37 0.00 0.02
3.4: 0.59 0.10 0.34 0.00 0.02
3.6: 0.60 0.11 0.34 0.00 0.01
3.8: 0.55 0.10 0.31 0.00 0.01
4.0: 0.39 0.07 0.20 0.00 0.01
4.2: 0.44 0.08 0.21 0.00 0.01
4.4: 0.48 0.09 0.23 0.00 0.02
4.6: 0.54 0.11 0.25 0.00 0.02
4.8: 0.50 0.11 0.25 0.00 0.02
5.0: 0.56 0.12 0.25 0.00 0.02
5.2: 0.52 0.12 0.22 0.00 0.02

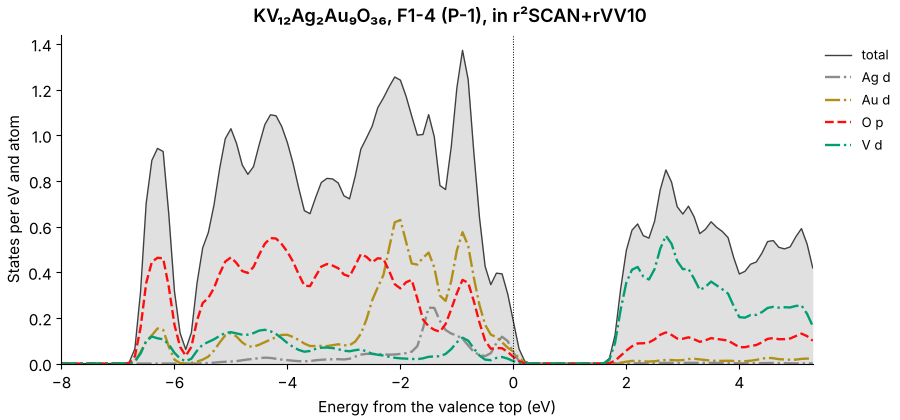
Density of states of F1-4, smeared by 0.1 eV. The gap on the k-mesh is 1.87 eV. The valence top has most weight on Au d, and the conduction bottom on V d. No bands along a path were calculated for this cell of 60 atoms.

F1-SQS, a special quasirandom structure of polymorph F1, has 60 atoms in the cell that was calculated.
Relaxed:
P1; a 8.282, b 8.343, c 13.707, α 94.2, β 106.8, γ 98.3
K 0.168 0.603 0.214
V 0.661 0.735 0.840
V 0.002 0.935 0.157
V 0.200 0.194 0.343
V 0.469 0.470 0.659
V 0.321 0.405 0.837
V 0.680 0.594 0.165
V 0.886 0.849 0.345
V 0.129 0.141 0.658
V 0.997 0.071 0.840
V 0.335 0.273 0.164
V 0.538 0.536 0.348
V 0.807 0.802 0.662
Ag 0.535 0.070 0.989
Ag 0.567 0.043 0.471
Au 0.399 0.944 0.749
Au 0.894 0.346 0.251
Au 0.173 0.662 0.505
Au 0.071 0.612 0.751
Au 0.160 0.692 0.987
Au 0.610 0.066 0.248
Au 0.824 0.333 0.504
Au 0.722 0.264 0.757
Au 0.825 0.322 0.002
O 0.546 0.874 0.876
O 0.250 0.013 0.624
O 0.472 0.557 0.795
O 0.845 0.003 0.083
O 0.445 0.327 0.926
O 0.886 0.752 0.208
O 0.063 0.302 0.378
O 0.764 0.429 0.119
O 0.044 0.991 0.305
O 0.346 0.521 0.551
O 0.006 0.808 0.456
O 0.303 0.326 0.697
O 0.221 0.552 0.883
O 0.920 0.669 0.623
O 0.126 0.237 0.792
O 0.564 0.680 0.079
O 0.143 0.021 0.931
O 0.511 0.460 0.205
O 0.761 0.983 0.368
O 0.456 0.141 0.125
O 0.719 0.661 0.309
O 0.994 0.189 0.554
O 0.652 0.476 0.457
O 0.991 0.984 0.704
O 0.881 0.206 0.886
O 0.574 0.324 0.629
O 0.819 0.888 0.802
O 0.207 0.338 0.070
O 0.777 0.669 0.937
O 0.185 0.117 0.202
O 0.444 0.684 0.371
O 0.101 0.822 0.094
O 0.339 0.363 0.301
O 0.685 0.865 0.563
O 0.338 0.149 0.442
O 0.652 0.648 0.701
K has 5 O at 2.57–2.97 Å; V has 5 O at 1.58–1.99 Å, not counting any longer bonds; Ag has 3 O at 2.16–2.50 Å; Au has 2 O at 1.97–2.05 Å.
By those neighbours, no two K share an anion; the V polyhedra share corners and edges with one another and form chains; no two Ag share an anion; the Au polyhedra share corners with one another and form isolated groups. All the bonds between cations and anions together form a three-dimensional network.
Volume 14.85 Å³/atom. Energy +32.9 meV/atom above DFT's lowest, where the learned potential had +23.9 above its own lowest of these.
On the final k-mesh, 3×3×2, the largest force is 0.032 eV/Å.
The gap is 1.75 eV, and direct.
The valence top lies at k = (0.000, 0.333, 0.000) in the calculated cell's axes, and is 44% Au d, 21% O p, 20% Ag d, 9% Au s and 4% V d. Its inverse masses along x, y and z are 0.30, 0.07 and 0.18 per electron mass.
The conduction bottom lies at k = (0.000, 0.333, 0.000) in the calculated cell's axes, and is 84% V d and 12% O p. Its inverse masses along x, y and z are 0.18, 0.00 and 0.07 per electron mass.
The relaxation and the bands in r²SCAN+rVV10 took 13055 s on 16 CPU cores (AMD EPYC).
In our DFT code, on that code's own k-mesh, r²SCAN without rVV10 gives a gap of 1.72 eV and the hybrid with 17.7% exact exchange 3.04 eV. That share is 1/ε∞, with ε∞ = 5.66 from r²SCAN's linear response for S420, since this one's own ε∞ wasn't calculated. Adding the shift gives 3.07 eV.

F2-1, one ordering of polymorph F2, has 60 atoms in the cell that was calculated.
Its relaxation, from the learned potential's structure, with the volume in Å³/atom, the pressure in GPa, the largest force in eV/Å and the energy in meV/atom above the last step's:
14.674 -0.80 0.422 +1.26
14.382 +0.17 0.407 +0.81
14.463 -0.13 0.190 +0.29
14.503 -0.17 0.137 +0.42
14.478 +0.01 0.125 +0.11
14.467 -0.04 0.033 0.00
Relaxed:
P-1; a 8.323, b 8.324, c 13.304, α 94.1, β 106.6, γ 98.1
K 1g 0.000 0.500 0.500
V 2i 0.881 0.847 0.841
V 2i 0.317 0.414 0.343
V 2i 0.542 0.518 0.842
V 2i 0.790 0.815 0.158
V 2i 0.983 0.077 0.343
V 2i 0.355 0.250 0.658
Ag 2i 0.339 0.838 0.500
Au 2i 0.611 0.044 0.733
Au 2i 0.828 0.336 0.000
Au 2i 0.073 0.629 0.268
Au 2i 0.283 0.729 0.730
Au 1d 0.500 0.000 0.000
O 2i 0.760 0.982 0.864
O 2i 0.457 0.112 0.604
O 2i 0.712 0.658 0.804
O 2i 0.000 0.193 0.043
O 2i 0.658 0.481 0.959
O 2i 0.958 0.007 0.197
O 2i 0.227 0.561 0.397
O 2i 0.916 0.684 0.137
O 2i 0.123 0.244 0.300
O 2i 0.548 0.665 0.572
O 2i 0.120 0.000 0.429
O 2i 0.540 0.427 0.703
O 2i 0.425 0.659 0.860
O 2i 0.127 0.797 0.601
O 2i 0.373 0.330 0.804
O 2i 0.673 0.857 0.043
O 2i 0.794 0.903 0.298
O 2i 0.226 0.320 0.565
K has 6 O at 2.57–2.65 Å; V has 5 O at 1.59–1.97 Å, not counting any longer bonds; Ag has 6 O at 2.43–2.50 Å; Au has 2 O at 1.97–2.01 Å.
By those neighbours, no two K share an anion; the V polyhedra share corners and edges with one another and form chains; the Ag polyhedra share edges with one another and form isolated groups; no two Au share an anion. All the bonds between cations and anions together form a three-dimensional network.

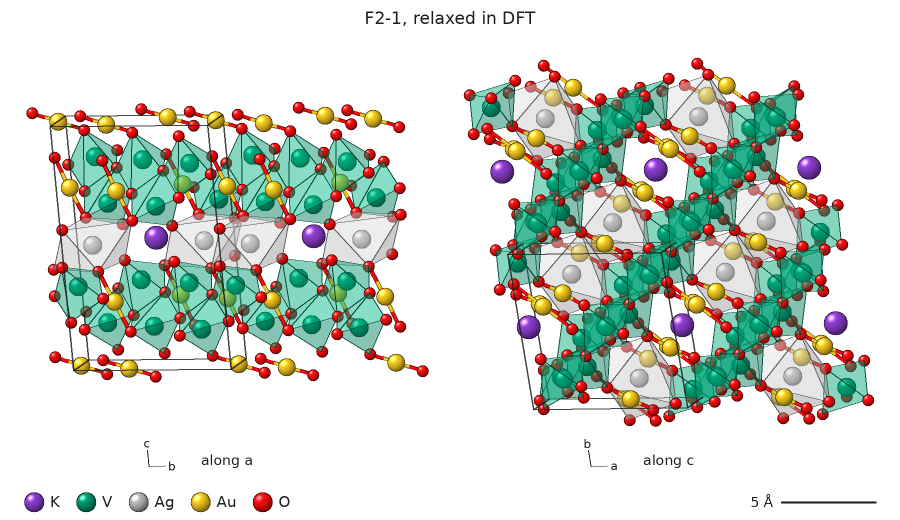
F2-1, relaxed in DFT, seen along a (left) and along c (right), with its conventional cell outlined. Polyhedra are drawn round V and Ag, and the bonds of K are left out.

Volume 14.47 Å³/atom. Energy +2.8 meV/atom above DFT's lowest, where the learned potential had +1.3 above its own lowest of these.
On the final k-mesh, 3×3×2, the largest force is 0.032 eV/Å.
The gap is 1.80 eV, and direct.
The valence top lies at k = (0.000, 0.333, 0.500) in the calculated cell's axes, and is 61% Au d, 20% O p, 12% Au s and 3% V d. Its inverse masses along x, y and z are 0.80, 0.47 and 0.14 per electron mass.
The conduction bottom lies at k = (0.000, 0.333, 0.500) in the calculated cell's axes, and is 84% V d and 12% O p. Its inverse masses along x, y and z are 0.26, 0.21 and 0.13 per electron mass.
The relaxation and the bands in r²SCAN+rVV10 took 11223 s on 16 CPU cores (AMD EPYC).
In our DFT code, on that code's own k-mesh, r²SCAN without rVV10 gives a gap of 1.74 eV and the hybrid with 17.7% exact exchange 2.98 eV. That share is 1/ε∞, with ε∞ = 5.66 from r²SCAN's linear response for S420, since this one's own ε∞ wasn't calculated. Adding the shift gives 3.05 eV.
The density of states per eV and atom, smeared by 0.1 eV, against the energy in eV from the valence top. An orbital's share counts only what lies in the atoms' spheres. Energies with no states are left out. Columns: total, O p, V d, Ag d, Au d.
-6.8: 0.03 0.01 0.00 0.00 0.00
-6.6: 0.57 0.29 0.08 0.00 0.08
-6.4: 0.86 0.43 0.10 0.00 0.13
-6.2: 0.87 0.43 0.10 0.00 0.12
-6.0: 0.17 0.09 0.03 0.00 0.01
-5.8: 0.15 0.08 0.02 0.00 0.01
-5.6: 0.48 0.25 0.08 0.00 0.02
-5.4: 0.68 0.32 0.10 0.00 0.07
-5.2: 1.01 0.46 0.13 0.01 0.14
-5.0: 0.89 0.41 0.12 0.01 0.10
-4.8: 0.78 0.38 0.12 0.01 0.07
-4.6: 0.86 0.44 0.14 0.01 0.07
-4.4: 1.04 0.53 0.14 0.01 0.10
-4.2: 0.99 0.51 0.11 0.01 0.10
-4.0: 0.87 0.44 0.08 0.01 0.11
-3.8: 0.75 0.38 0.07 0.01 0.10
-3.6: 0.69 0.36 0.06 0.01 0.08
-3.4: 0.84 0.46 0.08 0.01 0.07
-3.2: 0.74 0.40 0.07 0.01 0.07
-3.0: 0.75 0.40 0.06 0.02 0.08
-2.8: 0.89 0.46 0.07 0.02 0.12
-2.6: 0.90 0.41 0.05 0.02 0.22
-2.4: 1.15 0.52 0.04 0.03 0.31
-2.2: 1.20 0.39 0.03 0.03 0.52
-2.0: 1.28 0.34 0.03 0.05 0.65
-1.8: 1.13 0.36 0.03 0.11 0.42
-1.6: 1.21 0.21 0.03 0.24 0.53
-1.4: 1.08 0.17 0.04 0.21 0.51
-1.2: 0.73 0.17 0.04 0.09 0.31
-1.0: 1.13 0.27 0.08 0.11 0.48
-0.8: 0.93 0.23 0.07 0.07 0.40
-0.6: 0.55 0.12 0.03 0.10 0.18
-0.4: 0.72 0.16 0.04 0.19 0.18
-0.2: 0.19 0.04 0.01 0.03 0.06
0.0: 0.09 0.01 0.00 0.00 0.04
0.2: 0.01 0.00 0.00 0.00 0.00
1.6: 0.02 0.00 0.01 0.00 0.00
1.8: 0.35 0.04 0.25 0.00 0.00
2.0: 0.71 0.09 0.50 0.00 0.01
2.2: 0.54 0.09 0.37 0.00 0.01
2.4: 0.41 0.07 0.27 0.00 0.01
2.6: 0.57 0.09 0.38 0.00 0.01
2.8: 0.90 0.14 0.60 0.00 0.02
3.0: 0.57 0.10 0.36 0.00 0.01
3.2: 0.59 0.10 0.33 0.00 0.02
3.4: 0.65 0.12 0.37 0.00 0.02
3.6: 0.69 0.13 0.39 0.00 0.02
3.8: 0.54 0.10 0.29 0.00 0.01
4.0: 0.42 0.08 0.21 0.00 0.01
4.2: 0.41 0.08 0.20 0.00 0.01
4.4: 0.51 0.10 0.24 0.00 0.02
4.6: 0.48 0.10 0.23 0.00 0.02
4.8: 0.53 0.12 0.25 0.00 0.02
5.0: 0.62 0.14 0.27 0.00 0.02
5.2: 0.45 0.11 0.17 0.00 0.03

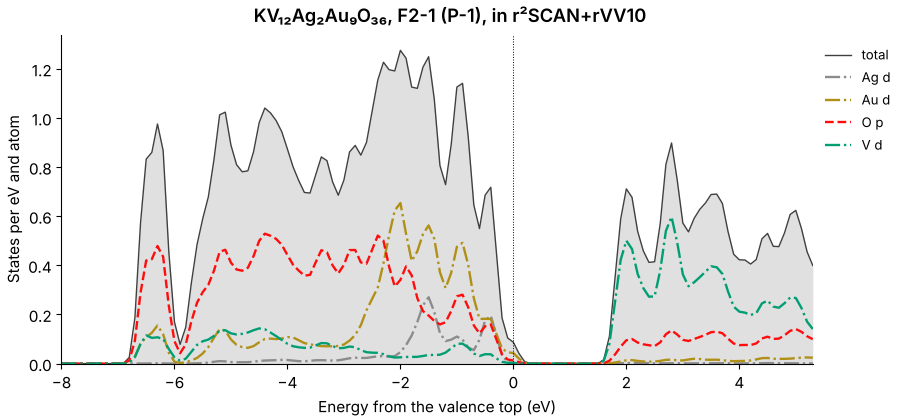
Density of states of F2-1, smeared by 0.1 eV. The gap on the k-mesh is 1.80 eV. The valence top has most weight on Au d, and the conduction bottom on V d. No bands along a path were calculated for this cell of 60 atoms.

F2-13, an ordering of polymorph F2, has 60 atoms in the cell that was calculated.
Relaxed:
P1; a 8.102, b 8.470, c 13.264, α 95.6, β 105.1, γ 97.7
K 0.665 0.162 0.496
V 0.880 0.854 0.842
V 0.135 0.137 0.159
V 0.311 0.408 0.340
V 0.696 0.589 0.658
V 0.539 0.527 0.840
V 0.789 0.817 0.161
V 0.980 0.080 0.343
V 0.346 0.268 0.658
V 0.205 0.191 0.843
V 0.460 0.480 0.157
V 0.642 0.742 0.344
V 0.031 0.921 0.658
Ag 0.778 0.272 0.991
Ag 0.006 0.507 0.502
Au 0.603 0.054 0.735
Au 0.048 0.610 0.263
Au 0.333 0.829 0.501
Au 0.293 0.730 0.733
Au 0.505 0.010 0.001
Au 0.745 0.304 0.261
Au 0.941 0.380 0.739
Au 0.168 0.669 0.000
Au 0.376 0.928 0.269
O 0.755 0.992 0.863
O 0.452 0.127 0.608
O 0.705 0.672 0.801
O 0.008 0.172 0.051
O 0.658 0.476 0.946
O 0.970 0.992 0.202
O 0.196 0.539 0.392
O 0.905 0.676 0.134
O 0.130 0.231 0.296
O 0.568 0.661 0.568
O 0.113 0.016 0.435
O 0.542 0.435 0.700
O 0.421 0.668 0.868
O 0.151 0.796 0.599
O 0.356 0.346 0.801
O 0.673 0.864 0.049
O 0.335 0.154 0.954
O 0.621 0.676 0.198
O 0.885 0.232 0.392
O 0.601 0.363 0.130
O 0.782 0.911 0.303
O 0.210 0.338 0.570
O 0.785 0.667 0.425
O 0.203 0.106 0.701
O 0.070 0.312 0.872
O 0.808 0.454 0.607
O 0.048 0.995 0.805
O 0.337 0.523 0.046
O 0.995 0.812 0.956
O 0.309 0.324 0.196
O 0.517 0.860 0.403
O 0.256 0.997 0.135
O 0.456 0.566 0.297
O 0.886 0.979 0.570
O 0.445 0.349 0.434
O 0.894 0.758 0.704
K has 6 O at 2.56–2.70 Å; V has 5 O at 1.59–1.99 Å, not counting any longer bonds; Ag has 2 or 6 O at 2.15–2.62 Å; Au has 2 or 4 O at 1.98–2.59 Å (uncounted ones from 2.66).
By those neighbours, no two K share an anion; the V polyhedra share corners and edges with one another and form chains; no two Ag share an anion; the Au polyhedra share corners with one another and form isolated groups. All the bonds between cations and anions together form a three-dimensional network.
Volume 14.37 Å³/atom. Energy +19.7 meV/atom above DFT's lowest, where the learned potential had +15.8 above its own lowest of these.
On the final k-mesh, 3×3×2, the largest force is 0.036 eV/Å.
The gap is 1.44 eV, and the smallest direct one 1.47 eV.
The valence top lies at k = (-0.333, 0.333, 0.500) in the calculated cell's axes, and is 58% Au d, 22% O p and 12% V d. Its inverse masses along x, y and z are 0.06, 0.09 and 0.12 per electron mass.
The conduction bottom lies at k = (0.000, 0.000, 0.500) in the calculated cell's axes, and is 80% V d and 12% O p. Its inverse masses along x, y and z are 0.16, 0.08 and 0.04 per electron mass.
The relaxation and the bands in r²SCAN+rVV10 took 17492 s on 16 CPU cores (AMD EPYC).
In our DFT code, on that code's own k-mesh, r²SCAN without rVV10 gives a gap of 1.43 eV and the hybrid with 17.7% exact exchange 2.71 eV. That share is 1/ε∞, with ε∞ = 5.66 from r²SCAN's linear response for S420, since this one's own ε∞ wasn't calculated. Adding the shift gives 2.73 eV.

F3-1, one ordering of polymorph F3, has 60 atoms in the cell that was calculated.
Relaxed:
P1; a 7.403, b 9.665, c 12.954, α 102.8, β 96.8, γ 103.0
K 0.977 0.497 0.242
V 0.543 0.853 0.522
V 0.618 0.821 0.031
V 0.110 0.793 0.462
V 0.008 0.843 0.969
V 0.202 0.522 0.520
V 0.288 0.490 0.034
V 0.772 0.455 0.461
V 0.673 0.511 0.966
V 0.878 0.187 0.521
V 0.955 0.153 0.036
V 0.448 0.117 0.455
V 0.343 0.180 0.974
Ag 0.300 0.838 0.231
Ag 0.627 0.161 0.234
Au 0.526 0.982 0.755
Au 0.477 0.515 0.253
Au 0.191 0.143 0.742
Au 0.192 0.645 0.751
Au 0.129 0.155 0.250
Au 0.857 0.811 0.740
Au 0.855 0.307 0.751
Au 0.804 0.845 0.253
Au 0.513 0.466 0.737
O 0.636 0.762 0.436
O 0.467 0.857 0.951
O 0.028 0.887 0.552
O 0.146 0.816 0.063
O 0.655 0.865 0.654
O 0.282 0.581 0.167
O 0.008 0.785 0.333
O 0.382 0.098 0.845
O 0.343 0.917 0.449
O 0.778 0.703 0.957
O 0.316 0.719 0.527
O 0.844 0.955 0.030
O 0.282 0.431 0.427
O 0.135 0.520 0.952
O 0.677 0.538 0.550
O 0.817 0.487 0.057
O 0.318 0.526 0.649
O 0.922 0.215 0.169
O 0.665 0.440 0.331
O 0.051 0.763 0.840
O 0.999 0.592 0.456
O 0.444 0.372 0.963
O 0.979 0.387 0.528
O 0.512 0.625 0.029
O 0.972 0.101 0.434
O 0.805 0.190 0.955
O 0.359 0.210 0.542
O 0.488 0.158 0.067
O 0.992 0.197 0.652
O 0.600 0.899 0.165
O 0.344 0.097 0.323
O 0.705 0.420 0.837
O 0.675 0.248 0.445
O 0.117 0.040 0.965
O 0.653 0.051 0.525
O 0.181 0.295 0.042
K has 6 O at 2.52–2.72 Å; V has 5 O at 1.58–2.00 Å, not counting any longer bonds; Ag has 6 O at 2.27–2.72 Å; Au has 2 O at 1.99–2.02 Å.
By those neighbours, no two K share an anion; the V polyhedra share corners and edges with one another and form chains; the Ag polyhedra share edges with one another and form isolated groups; the Au polyhedra share corners with one another and form isolated groups and chains. All the bonds between cations and anions together form a three-dimensional network.
Volume 14.44 Å³/atom. Energy +20.2 meV/atom above DFT's lowest, where the learned potential had +2.4 above its own lowest of these.
On the final k-mesh, 3×3×2, the largest force is 0.036 eV/Å.
The gap is 1.41 eV, and direct.
The valence top lies at k = (0.333, 0.000, 0.000) in the calculated cell's axes, and is 65% Au d, 17% O p and 14% Au s. Its inverse masses along x, y and z are 1.18, 0.84 and 0.01 per electron mass.
The conduction bottom lies at k = (0.333, 0.000, 0.000) in the calculated cell's axes, and is 86% V d and 11% O p. Its inverse masses along x, y and z are 0.05, 0.10 and 0.21 per electron mass.
The relaxation and the bands in r²SCAN+rVV10 took 11894 s on 16 CPU cores (AMD EPYC).
In our DFT code, on that code's own k-mesh, r²SCAN without rVV10 gives a gap of 1.39 eV and the hybrid with 17.7% exact exchange 2.60 eV. That share is 1/ε∞, with ε∞ = 5.66 from r²SCAN's linear response for S420, since this one's own ε∞ wasn't calculated. Adding the shift gives 2.63 eV.

F3-101, an ordering of polymorph F3, has 60 atoms in the cell that was calculated.
Relaxed:
P1; a 7.390, b 9.638, c 13.353, α 105.3, β 99.1, γ 102.7
K 0.782 0.742 0.260
V 0.062 0.730 0.535
V 0.326 0.127 0.019
V 0.433 0.744 0.459
V 0.888 0.055 0.958
V 0.385 0.060 0.527
V 0.665 0.462 0.027
V 0.757 0.084 0.457
V 0.225 0.392 0.967
V 0.718 0.400 0.523
V 0.990 0.806 0.038
V 0.103 0.411 0.463
V 0.556 0.732 0.977
Ag 0.904 0.023 0.694
Ag 0.406 0.403 0.257
Au 0.226 0.772 0.760
Au 0.933 0.379 0.235
Au 0.542 0.592 0.745
Au 0.568 0.101 0.753
Au 0.113 0.088 0.256
Au 0.271 0.757 0.245
Au 0.895 0.446 0.753
Au 0.600 0.092 0.238
Au 0.235 0.281 0.743
O 0.908 0.755 0.449
O 0.423 0.025 0.943
O 0.596 0.723 0.541
O 0.816 0.156 0.048
O 0.038 0.823 0.661
O 0.763 0.463 0.152
O 0.436 0.658 0.324
O 0.421 0.711 0.848
O 0.211 0.603 0.459
O 0.114 0.188 0.948
O 0.291 0.866 0.538
O 0.102 0.989 0.018
O 0.219 0.072 0.442
O 0.759 0.382 0.937
O 0.918 0.051 0.538
O 0.158 0.475 0.068
O 0.374 0.156 0.659
O 0.110 0.868 0.177
O 0.766 0.009 0.327
O 0.762 0.032 0.832
O 0.536 0.942 0.456
O 0.452 0.535 0.970
O 0.604 0.204 0.525
O 0.435 0.318 0.011
O 0.572 0.423 0.432
O 0.078 0.694 0.965
O 0.255 0.381 0.547
O 0.480 0.828 0.068
O 0.692 0.486 0.653
O 0.432 0.177 0.154
O 0.113 0.308 0.330
O 0.102 0.396 0.842
O 0.873 0.280 0.461
O 0.780 0.857 0.963
O 0.954 0.535 0.537
O 0.770 0.674 0.051
K has 6 O at 2.51–2.98 Å; V has 5 O at 1.58–2.01 Å, not counting any longer bonds; Ag has 3 or 4 O at 2.19–2.60 Å; Au has 2 O at 1.98–2.10 Å.
By those neighbours, no two K share an anion; the V polyhedra share corners and edges with one another and form chains; no two Ag share an anion; the Au polyhedra share corners with one another and form isolated groups. All the bonds between cations and anions together form a three-dimensional network.
Volume 14.52 Å³/atom. Energy +30.9 meV/atom above DFT's lowest, where the learned potential had +14.4 above its own lowest of these.
On the final k-mesh, 4×3×2, the largest force is 0.035 eV/Å.
The gap is 1.44 eV, and the smallest direct one 1.44 eV.
The valence top lies at k = (0.500, 0.000, 0.000) in the calculated cell's axes, and is 56% Au d, 19% O p, 12% Au s, 9% Ag d and 3% V d. Its inverse masses along x, y and z are 0.60, 0.54 and 0.02 per electron mass.
The conduction bottom lies at k = (0.500, 0.333, 0.500) in the calculated cell's axes, and is 84% V d and 12% O p. Its inverse masses along x, y and z are 0.03, 0.04 and 0.09 per electron mass.
The relaxation and the bands in r²SCAN+rVV10 took 14232 s on 16 CPU cores (AMD EPYC), not counting earlier runs of it.
In our DFT code, on that code's own k-mesh, r²SCAN without rVV10 gives a gap of 1.47 eV and the hybrid with 17.7% exact exchange 2.73 eV. That share is 1/ε∞, with ε∞ = 5.66 from r²SCAN's linear response for S420, since this one's own ε∞ wasn't calculated. Adding the shift gives 2.69 eV.

F3-27, an ordering of polymorph F3, has 60 atoms in the cell that was calculated.
Relaxed:
P1; a 7.429, b 9.669, c 13.198, α 104.8, β 98.6, γ 103.3
K 0.650 0.174 0.239
V 0.539 0.854 0.526
V 0.646 0.827 0.041
V 0.105 0.778 0.456
V 0.025 0.854 0.978
V 0.191 0.526 0.531
V 0.296 0.495 0.021
V 0.754 0.460 0.473
V 0.682 0.509 0.961
V 0.859 0.186 0.517
V 0.969 0.164 0.032
V 0.425 0.109 0.452
V 0.343 0.181 0.959
Ag 0.531 0.905 0.803
Ag 0.306 0.827 0.233
Au 0.468 0.517 0.253
Au 0.172 0.123 0.732
Au 0.186 0.651 0.759
Au 0.158 0.193 0.251
Au 0.985 0.492 0.239
Au 0.853 0.819 0.743
Au 0.868 0.316 0.746
Au 0.797 0.797 0.249
Au 0.525 0.481 0.738
O 0.625 0.757 0.440
O 0.496 0.869 0.961
O 0.025 0.896 0.528
O 0.184 0.838 0.066
O 0.659 0.876 0.654
O 0.295 0.582 0.154
O 0.982 0.707 0.317
O 0.360 0.077 0.834
O 0.325 0.899 0.433
O 0.802 0.712 0.971
O 0.308 0.729 0.537
O 0.874 0.973 0.052
O 0.270 0.435 0.438
O 0.145 0.535 0.942
O 0.666 0.545 0.565
O 0.824 0.477 0.048
O 0.317 0.538 0.659
O 0.973 0.272 0.167
O 0.643 0.450 0.348
O 0.041 0.767 0.844
O 0.985 0.601 0.482
O 0.447 0.372 0.947
O 0.968 0.386 0.531
O 0.527 0.628 0.023
O 0.926 0.096 0.418
O 0.800 0.166 0.944
O 0.329 0.195 0.538
O 0.498 0.168 0.050
O 0.987 0.192 0.644
O 0.621 0.888 0.173
O 0.324 0.092 0.321
O 0.722 0.431 0.832
O 0.650 0.253 0.456
O 0.118 0.044 0.966
O 0.634 0.051 0.525
O 0.180 0.300 0.019
K has 6 O at 2.56–2.82 Å; V has 5 O at 1.58–2.06 Å, not counting any longer bonds; Ag has 3 or 5 O at 2.24–2.57 Å; Au has 2 O at 1.99–2.07 Å.
By those neighbours, no two K share an anion; the V polyhedra share corners and edges with one another and form chains; no two Ag share an anion; the Au polyhedra share corners with one another and form isolated groups. All the bonds between cations and anions together form a three-dimensional network.
Volume 14.50 Å³/atom. Energy +27.9 meV/atom above DFT's lowest, where the learned potential had +11.1 above its own lowest of these.
On the final k-mesh, 4×3×2, the largest force is 0.042 eV/Å.
The gap is 1.43 eV, and the smallest direct one 1.44 eV.
The valence top lies at k = (0.500, 0.000, 0.000) in the calculated cell's axes, and is 55% Au d, 19% O p, 12% Au s, 9% Ag d and 3% V d. Its inverse masses along x, y and z are 0.34, 0.71 and 0.01 per electron mass.
The conduction bottom lies at k = (-0.250, 0.333, 0.500) in the calculated cell's axes, and is 82% V d and 12% O p. Its inverse masses along x, y and z are 0.02, 0.09 and 0.01 per electron mass.
The relaxation and the bands in r²SCAN+rVV10 took 8628 s on 16 CPU cores (AMD EPYC), not counting earlier runs of it.
In our DFT code, on that code's own k-mesh, r²SCAN without rVV10 gives a gap of 1.44 eV and the hybrid with 17.7% exact exchange 2.72 eV. That share is 1/ε∞, with ε∞ = 5.66 from r²SCAN's linear response for S420, since this one's own ε∞ wasn't calculated. Adding the shift gives 2.70 eV.

S126, an ordered state, has 60 atoms in the cell that was calculated.
Its relaxation, from the learned potential's structure, with the volume in Å³/atom, the pressure in GPa, the largest force in eV/Å and the energy in meV/atom above the last step's:
13.413 -0.48 0.543 +3.16
13.216 +0.16 0.538 +2.68
13.116 +0.34 0.193 +0.51
13.188 -0.18 0.147 +0.20
13.167 -0.09 0.091 +0.06
13.136 +0.04 0.054 +0.05
13.146 +0.03 0.028 0.00
Relaxed:
P1; a 8.405, b 9.605, c 10.045, α 101.3, β 94.0, γ 95.2
K 0.380 0.969 0.559
V 0.801 0.705 0.568
V 0.209 0.294 0.447
V 0.559 0.360 0.561
V 0.443 0.638 0.443
V 0.130 0.043 0.898
V 0.534 0.644 0.763
V 0.891 0.695 0.889
V 0.781 0.990 0.789
V 0.474 0.359 0.244
V 0.872 0.974 0.101
V 0.221 0.017 0.213
V 0.114 0.319 0.127
Ag 0.962 0.344 0.762
Ag 0.034 0.669 0.244
Au 0.844 0.337 0.344
Au 0.997 0.004 0.505
Au 0.685 0.921 0.366
Au 0.165 0.668 0.667
Au 0.327 0.338 0.831
Au 0.653 0.413 0.965
Au 0.498 0.004 0.001
Au 0.678 0.666 0.171
Au 0.353 0.592 0.041
O 0.772 0.032 0.234
O 0.214 0.983 0.764
O 0.707 0.299 0.634
O 0.297 0.703 0.373
O 0.612 0.313 0.375
O 0.395 0.693 0.630
O 0.125 0.111 0.388
O 0.880 0.893 0.625
O 0.949 0.119 0.818
O 0.047 0.895 0.189
O 0.641 0.559 0.576
O 0.367 0.448 0.431
O 0.118 0.354 0.579
O 0.566 0.308 0.106
O 0.030 0.626 0.962
O 0.640 0.058 0.719
O 0.934 0.647 0.704
O 0.730 0.027 0.970
O 0.451 0.452 0.714
O 0.213 0.229 0.956
O 0.291 0.447 0.156
O 0.392 0.230 0.526
O 0.972 0.891 0.908
O 0.689 0.789 0.766
O 0.439 0.696 0.900
O 0.891 0.650 0.434
O 0.359 0.946 0.285
O 0.978 0.393 0.057
O 0.266 0.981 0.033
O 0.075 0.360 0.310
O 0.787 0.783 0.049
O 0.557 0.554 0.293
O 0.612 0.781 0.484
O 0.717 0.561 0.853
O 0.315 0.217 0.241
O 0.025 0.124 0.103
K has 7 O at 2.56–2.89 Å; V has 5 or 6 O at 1.59–2.19 Å (uncounted ones from 2.20); Ag has 3 or 4 O at 2.33–2.78 Å; Au has 2 O at 2.00–2.04 Å.
By those neighbours, no two K share an anion; the V polyhedra share corners and edges with one another and form chains; no two Ag share an anion; no two Au share an anion. All the bonds between cations and anions together form a three-dimensional network.

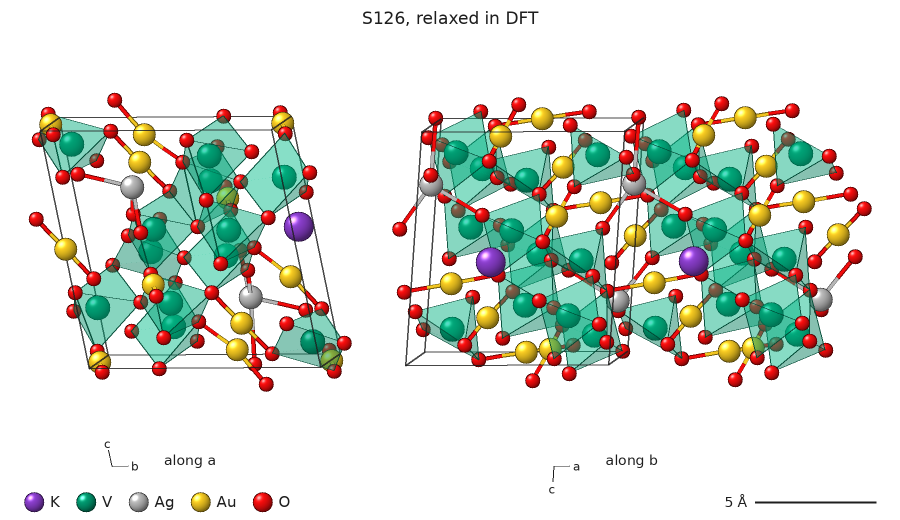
S126, relaxed in DFT, seen along a (left) and along b (right), with its conventional cell outlined. Polyhedra are drawn round V, and the bonds of K are left out.

Volume 13.15 Å³/atom. Energy +12.6 meV/atom above DFT's lowest, where the learned potential had +7.8 above its own lowest of these.
On the final k-mesh, 3×3×3, the largest force is 0.027 eV/Å.
The gap is 0.67 eV, and the smallest direct one 0.72 eV.
The valence top lies at k = (-0.333, 0.000, 0.333) in the calculated cell's axes, and is 63% Au d, 16% O p, 9% V d and 7% Au s. Its inverse masses along x, y and z are 0.13, 0.13 and 0.17 per electron mass.
The conduction bottom lies at k = (-0.333, 0.333, 0.000) in the calculated cell's axes, and is 78% V d, 13% O p and 4% Au d. Its inverse masses along x, y and z are 0.40, 0.52 and 0.27 per electron mass.
The relaxation and the bands in r²SCAN+rVV10 took 23200 s on 16 CPU cores (AMD EPYC).
In our DFT code, on that code's own k-mesh, r²SCAN without rVV10 gives a gap of 0.62 eV and the hybrid with 17.7% exact exchange 1.72 eV. That share is 1/ε∞, with ε∞ = 5.66 from r²SCAN's linear response for S420, since this one's own ε∞ wasn't calculated. Adding the shift gives 1.77 eV.
The density of states per eV and atom, smeared by 0.1 eV, against the energy in eV from the valence top. An orbital's share counts only what lies in the atoms' spheres. Energies with no states are left out. Columns: total, O p, V d, Ag d, Au d.
-7.8: 0.01 0.01 0.00 0.00 0.00
-7.6: 0.15 0.07 0.01 0.00 0.02
-7.4: 0.41 0.20 0.03 0.00 0.07
-7.2: 0.54 0.26 0.05 0.00 0.09
-7.0: 0.36 0.17 0.04 0.00 0.06
-6.8: 0.20 0.10 0.02 0.00 0.02
-6.6: 0.48 0.24 0.07 0.00 0.03
-6.4: 0.74 0.36 0.12 0.00 0.05
-6.2: 0.83 0.41 0.14 0.00 0.06
-6.0: 0.77 0.38 0.12 0.00 0.05
-5.8: 0.69 0.35 0.10 0.00 0.05
-5.6: 0.74 0.37 0.10 0.01 0.06
-5.4: 0.77 0.38 0.09 0.01 0.06
-5.2: 0.80 0.40 0.09 0.01 0.07
-5.0: 0.87 0.42 0.09 0.02 0.09
-4.8: 0.98 0.48 0.11 0.02 0.11
-4.6: 0.96 0.48 0.10 0.02 0.11
-4.4: 0.82 0.41 0.08 0.02 0.11
-4.2: 0.86 0.43 0.08 0.02 0.12
-4.0: 0.82 0.41 0.07 0.02 0.13
-3.8: 0.78 0.38 0.06 0.02 0.14
-3.6: 0.83 0.39 0.06 0.02 0.17
-3.4: 0.83 0.38 0.06 0.02 0.19
-3.2: 0.84 0.38 0.05 0.03 0.20
-3.0: 0.87 0.40 0.05 0.04 0.20
-2.8: 0.98 0.46 0.05 0.06 0.21
-2.6: 1.01 0.43 0.04 0.09 0.24
-2.4: 0.93 0.30 0.03 0.18 0.27
-2.2: 1.24 0.23 0.04 0.28 0.53
-2.0: 1.32 0.21 0.04 0.16 0.75
-1.8: 1.07 0.19 0.04 0.11 0.59
-1.6: 0.91 0.21 0.04 0.13 0.42
-1.4: 0.85 0.24 0.04 0.11 0.35
-1.2: 0.41 0.14 0.02 0.03 0.17
-1.0: 0.44 0.13 0.02 0.01 0.20
-0.8: 0.47 0.09 0.02 0.01 0.20
-0.6: 0.29 0.05 0.01 0.01 0.13
-0.4: 0.12 0.02 0.01 0.00 0.06
-0.2: 0.04 0.00 0.00 0.00 0.02
0.0: 0.13 0.02 0.01 0.00 0.07
0.2: 0.01 0.00 0.00 0.00 0.01
0.6: 0.06 0.01 0.04 0.00 0.00
0.8: 0.28 0.03 0.19 0.00 0.01
1.0: 0.46 0.06 0.32 0.00 0.01
1.2: 0.62 0.09 0.42 0.00 0.01
1.4: 0.67 0.10 0.45 0.00 0.02
1.6: 0.66 0.10 0.44 0.00 0.01
1.8: 0.72 0.12 0.47 0.00 0.02
2.0: 0.71 0.12 0.46 0.00 0.01
2.2: 0.67 0.13 0.42 0.00 0.01
2.4: 0.57 0.11 0.36 0.00 0.01
2.6: 0.41 0.08 0.25 0.00 0.01
2.8: 0.25 0.05 0.15 0.00 0.00
3.0: 0.26 0.04 0.14 0.00 0.01
3.2: 0.31 0.04 0.17 0.00 0.01
3.4: 0.44 0.07 0.25 0.00 0.01
3.6: 0.38 0.07 0.21 0.00 0.01
3.8: 0.35 0.07 0.17 0.00 0.02
4.0: 0.34 0.07 0.16 0.00 0.02
4.2: 0.30 0.06 0.15 0.00 0.01
4.4: 0.41 0.09 0.19 0.00 0.01
4.6: 0.52 0.12 0.24 0.00 0.02
4.8: 0.53 0.13 0.25 0.00 0.02

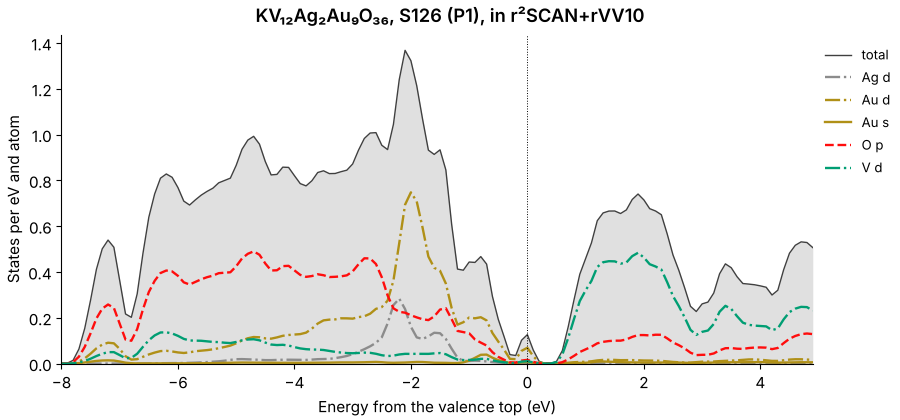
Density of states of S126, smeared by 0.1 eV. The gap on the k-mesh is 0.67 eV. The valence top has most weight on Au d, and the conduction bottom on V d. No bands along a path were calculated for this cell of 60 atoms.

S297, an ordered state, has 60 atoms in the cell that was calculated.
Its relaxation, from the learned potential's structure, with the volume in Å³/atom, the pressure in GPa, the largest force in eV/Å and the energy in meV/atom above the last step's:
15.103 -0.80 0.256 +1.28
14.840 -0.13 0.252 +1.20
14.846 +0.11 0.178 +0.54
14.949 -0.07 0.167 +0.41
14.920 -0.10 0.104 +0.27
14.872 -0.01 0.061 +0.10
14.881 -0.01 0.070 +0.01
14.897 -0.06 0.038 0.00
Relaxed:
P1; a 8.474, b 9.411, c 13.342, α 107.7, β 90.3, γ 116.6
K 0.247 0.880 0.946
V 0.261 0.328 0.431
V 0.431 0.677 0.075
V 0.215 0.644 0.613
V 0.418 0.037 0.217
V 0.589 0.966 0.781
V 0.786 0.362 0.382
V 0.547 0.297 0.950
V 0.734 0.686 0.549
V 0.910 0.640 0.098
V 0.108 0.020 0.727
V 0.885 0.980 0.257
V 0.074 0.344 0.907
Ag 0.784 0.192 0.094
Ag 0.223 0.300 0.150
Au 0.613 0.500 0.754
Au 0.693 0.818 0.932
Au 0.952 0.477 0.757
Au 0.052 0.521 0.247
Au 0.996 0.007 0.491
Au 0.279 0.852 0.420
Au 0.373 0.184 0.585
Au 0.616 0.826 0.398
Au 0.709 0.155 0.578
O 0.322 0.405 0.337
O 0.399 0.587 0.164
O 0.427 0.294 0.470
O 0.638 0.711 0.045
O 0.226 0.742 0.529
O 0.331 0.964 0.313
O 0.225 0.456 0.549
O 0.272 0.541 0.956
O 0.384 0.775 0.730
O 0.438 0.882 0.110
O 0.011 0.592 0.648
O 0.281 0.082 0.163
O 0.663 0.049 0.688
O 0.758 0.264 0.469
O 0.750 0.927 0.820
O 0.995 0.406 0.357
O 0.549 0.389 0.862
O 0.675 0.608 0.645
O 0.558 0.100 0.896
O 0.634 0.228 0.261
O 0.720 0.432 0.063
O 0.777 0.555 0.438
O 0.357 0.243 0.993
O 0.564 0.716 0.511
O 0.951 0.710 0.000
O 0.077 0.914 0.805
O 0.093 0.621 0.131
O 0.313 0.063 0.693
O 0.925 0.078 0.170
O 0.019 0.257 0.000
O 0.902 0.793 0.215
O 0.935 0.891 0.604
O 0.055 0.122 0.378
O 0.106 0.213 0.790
O 0.680 0.942 0.288
O 0.900 0.372 0.871
K has 6 O at 2.54–2.96 Å; V has 4 O at 1.59–1.87 Å; Ag has 4 or 6 O at 2.30–2.68 Å; Au has 2 O at 1.96–2.06 Å.
By those neighbours, no two K share an anion; the V polyhedra share corners with one another and form chains; the Ag polyhedra share edges with one another and form isolated groups; no two Au share an anion. All the bonds between cations and anions together form a three-dimensional network.

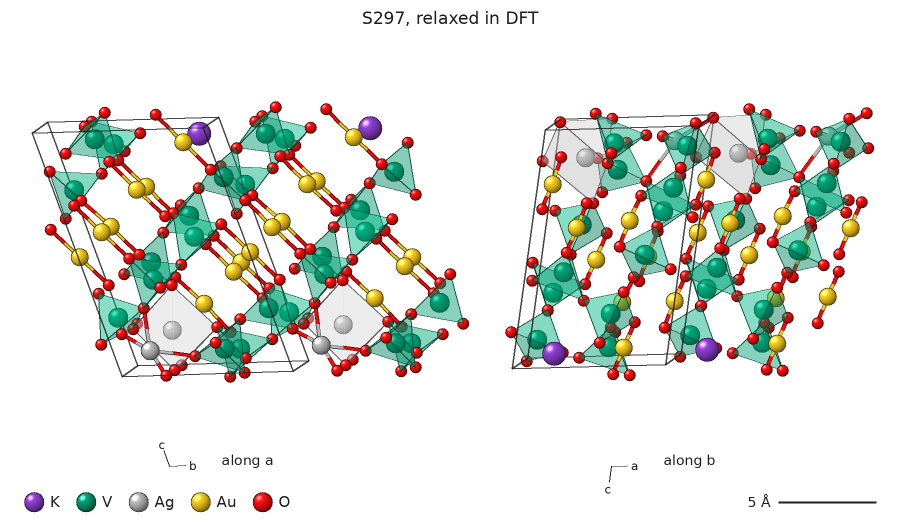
S297, relaxed in DFT, seen along a (left) and along b (right), with its conventional cell outlined. Polyhedra are drawn round V and Ag where four to nine neighbours enclose it, and the bonds of K are left out.

Volume 14.90 Å³/atom. Energy +4.7 meV/atom above DFT's lowest, where the learned potential had +9.7 above its own lowest of these.
On the final k-mesh, 3×3×2, the largest force is 0.038 eV/Å.
The gap is 1.26 eV, and the smallest direct one 1.28 eV.
The valence top lies at k = (0.000, 0.333, 0.500) in the calculated cell's axes, and is 61% Au d, 16% O p, 13% V d and 5% Au s. Its inverse masses along x, y and z are 0.40, 0.19 and 0.07 per electron mass.
The conduction bottom lies at k = (0.000, 0.000, 0.500) in the calculated cell's axes, and is 73% V d, 14% O p and 6% Au d. Its inverse masses along x, y and z are 0.17, -0.25 and 0.08 per electron mass.
The relaxation and the bands in r²SCAN+rVV10 took 17765 s on 16 CPU cores (AMD EPYC).
In our DFT code, on that code's own k-mesh, r²SCAN without rVV10 gives a gap of 1.22 eV and the hybrid with 17.7% exact exchange 2.26 eV. That share is 1/ε∞, with ε∞ = 5.66 from r²SCAN's linear response for S420, since this one's own ε∞ wasn't calculated. Adding the shift gives 2.30 eV.
The density of states per eV and atom, smeared by 0.1 eV, against the energy in eV from the valence top. An orbital's share counts only what lies in the atoms' spheres. Energies with no states are left out. Columns: total, O p, V d, Ag d, Au d.
-7.8: 0.05 0.03 0.01 0.00 0.01
-7.6: 0.26 0.13 0.03 0.00 0.06
-7.4: 0.27 0.13 0.03 0.00 0.06
-7.2: 0.08 0.04 0.01 0.00 0.02
-7.0: 0.03 0.01 0.00 0.00 0.01
-6.8: 0.49 0.23 0.05 0.00 0.10
-6.6: 0.44 0.20 0.04 0.00 0.10
-6.4: 0.18 0.10 0.03 0.00 0.01
-6.2: 0.36 0.19 0.08 0.00 0.02
-6.0: 0.86 0.43 0.17 0.00 0.06
-5.8: 1.11 0.57 0.21 0.00 0.08
-5.6: 0.90 0.45 0.14 0.00 0.08
-5.4: 0.90 0.44 0.13 0.01 0.09
-5.2: 0.99 0.48 0.13 0.01 0.09
-5.0: 1.01 0.47 0.12 0.01 0.11
-4.8: 1.01 0.47 0.12 0.02 0.12
-4.6: 1.01 0.49 0.11 0.02 0.13
-4.4: 0.94 0.44 0.09 0.02 0.15
-4.2: 0.92 0.38 0.07 0.02 0.20
-4.0: 1.01 0.41 0.07 0.02 0.24
-3.8: 0.99 0.40 0.06 0.03 0.25
-3.6: 0.98 0.40 0.06 0.03 0.25
-3.4: 1.01 0.43 0.05 0.04 0.24
-3.2: 1.03 0.47 0.05 0.03 0.23
-3.0: 1.09 0.47 0.05 0.03 0.30
-2.8: 1.10 0.44 0.05 0.03 0.36
-2.6: 1.01 0.41 0.04 0.04 0.32
-2.4: 0.92 0.32 0.03 0.08 0.33
-2.2: 0.93 0.22 0.03 0.19 0.35
-2.0: 0.78 0.17 0.03 0.09 0.38
-1.8: 0.78 0.19 0.04 0.08 0.36
-1.6: 0.92 0.23 0.05 0.17 0.34
-1.4: 0.79 0.23 0.04 0.10 0.30
-1.2: 0.80 0.24 0.04 0.13 0.27
-1.0: 0.41 0.11 0.02 0.11 0.10
-0.8: 0.28 0.05 0.02 0.09 0.07
-0.6: 0.21 0.03 0.01 0.03 0.09
-0.4: 0.12 0.02 0.01 0.01 0.07
-0.2: 0.07 0.01 0.00 0.00 0.04
0.0: 0.12 0.02 0.01 0.00 0.06
0.2: 0.01 0.00 0.00 0.00 0.00
1.2: 0.12 0.02 0.08 0.00 0.00
1.4: 0.43 0.06 0.27 0.00 0.01
1.6: 0.49 0.07 0.32 0.00 0.01
1.8: 0.55 0.07 0.34 0.00 0.01
2.0: 0.52 0.07 0.32 0.00 0.02
2.2: 0.69 0.11 0.42 0.00 0.02
2.4: 0.78 0.13 0.49 0.00 0.02
2.6: 0.73 0.12 0.45 0.00 0.02
2.8: 0.59 0.10 0.35 0.00 0.02
3.0: 0.54 0.09 0.32 0.00 0.02
3.2: 0.61 0.11 0.36 0.00 0.01
3.4: 0.52 0.09 0.29 0.00 0.01
3.6: 0.43 0.08 0.22 0.00 0.01
3.8: 0.39 0.07 0.17 0.00 0.02
4.0: 0.55 0.12 0.24 0.00 0.03
4.2: 0.58 0.13 0.27 0.00 0.02
4.4: 0.61 0.14 0.28 0.00 0.02
4.6: 0.66 0.15 0.28 0.00 0.02

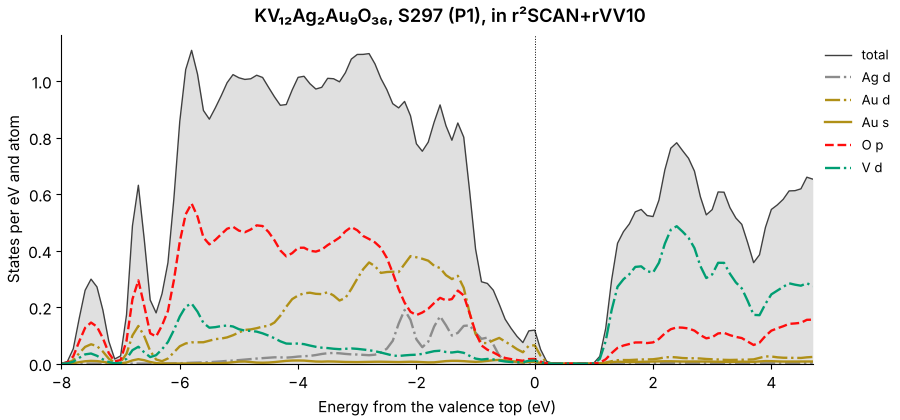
Density of states of S297, smeared by 0.1 eV. The gap on the k-mesh is 1.26 eV. The valence top has most weight on Au d, and the conduction bottom on V d. No bands along a path were calculated for this cell of 60 atoms.

S374, an ordered state, has 60 atoms in the cell that was calculated.
Its relaxation, from the learned potential's structure, with the volume in Å³/atom, the pressure in GPa, the largest force in eV/Å and the energy in meV/atom above the last step's:
15.105 -0.70 0.272 +1.40
14.845 -0.15 0.292 +1.24
14.783 +0.26 0.208 +0.81
14.904 +0.01 0.137 +0.37
14.862 +0.01 0.098 +0.15
14.799 +0.13 0.091 +0.15
14.817 +0.09 0.084 +0.04
14.839 0.00 0.041 -0.01
14.813 +0.10 0.036 0.00
Relaxed:
P1; a 8.454, b 9.412, c 13.272, α 71.6, β 89.1, γ 63.7
K 0.882 0.616 0.198
V 0.196 0.812 0.800
V 0.821 0.133 0.633
V 0.002 0.201 0.202
V 0.979 0.856 0.348
V 0.526 0.151 0.155
V 0.158 0.489 0.974
V 0.336 0.514 0.509
V 0.309 0.179 0.680
V 0.860 0.462 0.467
V 0.491 0.821 0.325
V 0.680 0.852 0.866
V 0.629 0.529 0.034
Ag 0.322 0.200 0.401
Ag 0.654 0.304 0.347
Au 0.416 0.165 0.920
Au 0.714 0.974 0.498
Au 0.693 0.343 0.828
Au 0.451 0.666 0.649
Au 0.048 0.332 0.832
Au 0.809 0.647 0.669
Au 0.791 0.012 0.006
Au 0.373 0.677 0.182
Au 0.143 0.001 0.004
O 0.186 0.893 0.894
O 0.395 0.781 0.759
O 0.092 0.586 0.058
O 0.023 0.945 0.688
O 0.135 0.259 0.244
O 0.198 0.614 0.855
O 0.965 0.063 0.315
O 0.657 0.084 0.611
O 0.792 0.394 0.149
O 0.095 0.113 0.111
O 0.773 0.879 0.379
O 0.640 0.448 0.939
O 0.491 0.239 0.247
O 0.729 0.123 0.119
O 0.431 0.913 0.413
O 0.360 0.285 0.034
O 0.505 0.553 0.539
O 0.520 0.956 0.204
O 0.311 0.375 0.628
O 0.991 0.449 0.943
O 0.133 0.703 0.465
O 0.395 0.418 0.421
O 0.109 0.212 0.723
O 0.006 0.789 0.249
O 0.878 0.533 0.564
O 0.040 0.421 0.410
O 0.750 0.231 0.720
O 0.686 0.618 0.360
O 0.842 0.896 0.895
O 0.837 0.269 0.510
O 0.644 0.722 0.985
O 0.318 0.789 0.293
O 0.477 0.048 0.806
O 0.746 0.759 0.777
O 0.429 0.564 0.072
O 0.322 0.100 0.587
K has 6 O at 2.55–2.93 Å; V has 4 O at 1.59–1.89 Å; Ag has 4 or 6 O at 2.32–2.74 Å; Au has 2 O at 1.96–2.08 Å.
By those neighbours, no two K share an anion; the V polyhedra share corners with one another and form chains; the Ag polyhedra share edges with one another and form isolated groups; no two Au share an anion. All the bonds between cations and anions together form a three-dimensional network.

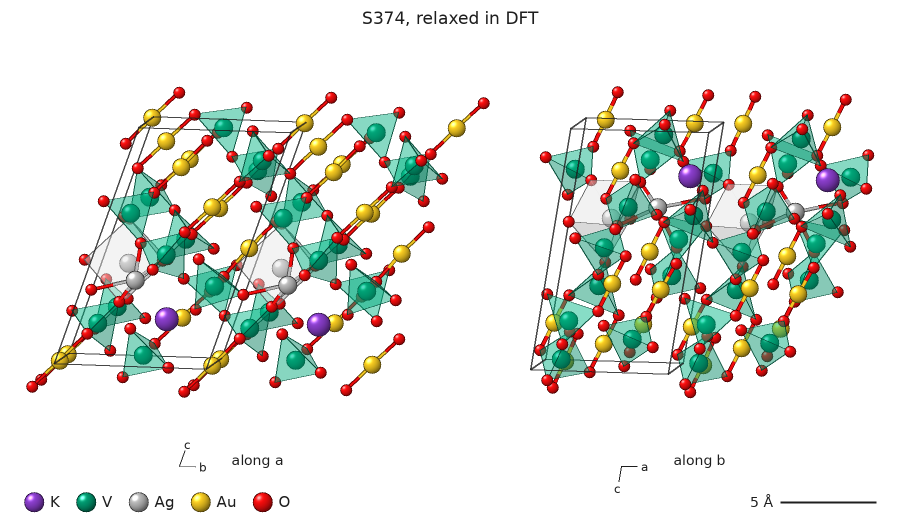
S374, relaxed in DFT, seen along a (left) and along b (right), with its conventional cell outlined. Polyhedra are drawn round V and Ag where four to nine neighbours enclose it, and the bonds of K are left out.

Volume 14.81 Å³/atom. Energy +5.6 meV/atom above DFT's lowest, where the learned potential had +10.6 above its own lowest of these.
On the final k-mesh, 3×3×2, the largest force is 0.035 eV/Å.
The gap is 1.22 eV, and the smallest direct one 1.24 eV.
The valence top lies at k = (0.000, 0.333, 0.500) in the calculated cell's axes, and is 60% Au d, 15% O p, 14% V d and 5% Au s. Its inverse masses along x, y and z are 0.40, 0.17 and 0.08 per electron mass.
The conduction bottom lies at k = (0.000, 0.000, 0.500) in the calculated cell's axes, and is 73% V d, 14% O p, 5% Au d and 3% Au s. Its inverse masses along x, y and z are 0.21, -0.12 and -0.02 per electron mass.
The relaxation and the bands in r²SCAN+rVV10 took 18721 s on 16 CPU cores (Intel(R) Xeon(R) Processor).
In our DFT code, on that code's own k-mesh, r²SCAN without rVV10 gives a gap of 1.18 eV and the hybrid with 17.7% exact exchange 2.21 eV. That share is 1/ε∞, with ε∞ = 5.66 from r²SCAN's linear response for S420, since this one's own ε∞ wasn't calculated. Adding the shift gives 2.25 eV.
The density of states per eV and atom, smeared by 0.1 eV, against the energy in eV from the valence top. An orbital's share counts only what lies in the atoms' spheres. Energies with no states are left out. Columns: total, O p, V d, Ag d, Au d.
-7.8: 0.10 0.05 0.01 0.00 0.02
-7.6: 0.26 0.13 0.03 0.00 0.06
-7.4: 0.19 0.09 0.02 0.00 0.04
-7.2: 0.11 0.05 0.01 0.00 0.02
-7.0: 0.06 0.03 0.01 0.00 0.01
-6.8: 0.49 0.23 0.05 0.00 0.10
-6.6: 0.42 0.20 0.04 0.00 0.09
-6.4: 0.19 0.10 0.03 0.00 0.01
-6.2: 0.39 0.20 0.08 0.00 0.03
-6.0: 0.88 0.44 0.17 0.00 0.07
-5.8: 1.11 0.56 0.21 0.00 0.07
-5.6: 0.96 0.47 0.15 0.00 0.08
-5.4: 0.88 0.42 0.12 0.01 0.08
-5.2: 1.01 0.47 0.13 0.01 0.11
-5.0: 1.03 0.48 0.12 0.01 0.11
-4.8: 0.96 0.46 0.11 0.01 0.11
-4.6: 1.02 0.48 0.11 0.02 0.14
-4.4: 0.98 0.43 0.09 0.02 0.17
-4.2: 0.94 0.39 0.07 0.02 0.21
-4.0: 1.05 0.41 0.07 0.02 0.27
-3.8: 0.94 0.38 0.06 0.03 0.23
-3.6: 0.94 0.41 0.06 0.03 0.20
-3.4: 1.04 0.44 0.05 0.04 0.25
-3.2: 1.08 0.48 0.06 0.03 0.26
-3.0: 1.07 0.45 0.05 0.03 0.31
-2.8: 1.08 0.44 0.05 0.03 0.34
-2.6: 0.96 0.40 0.04 0.04 0.30
-2.4: 0.93 0.33 0.03 0.10 0.31
-2.2: 0.92 0.21 0.03 0.18 0.37
-2.0: 0.85 0.19 0.03 0.08 0.42
-1.8: 0.71 0.18 0.04 0.07 0.32
-1.6: 0.91 0.24 0.05 0.17 0.33
-1.4: 0.75 0.22 0.04 0.11 0.27
-1.2: 0.78 0.23 0.04 0.13 0.26
-1.0: 0.38 0.10 0.02 0.10 0.10
-0.8: 0.27 0.05 0.02 0.09 0.07
-0.6: 0.23 0.03 0.01 0.04 0.09
-0.4: 0.14 0.02 0.01 0.01 0.07
-0.2: 0.06 0.01 0.00 0.00 0.03
0.0: 0.12 0.02 0.01 0.00 0.06
0.2: 0.01 0.00 0.00 0.00 0.00
1.0: 0.01 0.00 0.00 0.00 0.00
1.2: 0.14 0.02 0.09 0.00 0.00
1.4: 0.43 0.06 0.27 0.00 0.01
1.6: 0.53 0.07 0.34 0.00 0.01
1.8: 0.51 0.07 0.32 0.00 0.01
2.0: 0.52 0.08 0.32 0.00 0.02
2.2: 0.71 0.11 0.44 0.00 0.02
2.4: 0.78 0.13 0.49 0.00 0.02
2.6: 0.73 0.13 0.45 0.00 0.02
2.8: 0.57 0.10 0.33 0.00 0.02
3.0: 0.57 0.10 0.33 0.00 0.02
3.2: 0.60 0.11 0.35 0.00 0.01
3.4: 0.50 0.09 0.28 0.00 0.01
3.6: 0.41 0.08 0.22 0.00 0.01
3.8: 0.41 0.08 0.18 0.00 0.02
4.0: 0.49 0.10 0.22 0.00 0.02
4.2: 0.58 0.13 0.27 0.00 0.02
4.4: 0.62 0.14 0.28 0.00 0.02
4.6: 0.68 0.16 0.30 0.00 0.02

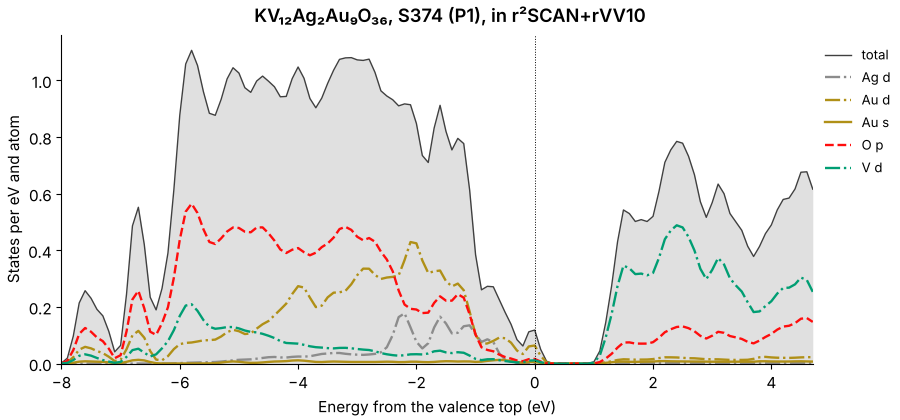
Density of states of S374, smeared by 0.1 eV. The gap on the k-mesh is 1.22 eV. The valence top has most weight on Au d, and the conduction bottom on V d. No bands along a path were calculated for this cell of 60 atoms.

S4, an ordered state, has 60 atoms in the cell that was calculated.
Relaxed:
P1; a 7.444, b 9.777, c 12.877, α 100.0, β 97.1, γ 104.1
K 0.731 0.700 0.744
V 0.548 0.870 0.527
V 0.645 0.823 0.026
V 0.119 0.809 0.476
V 0.049 0.852 0.979
V 0.213 0.547 0.546
V 0.305 0.487 0.028
V 0.787 0.470 0.474
V 0.696 0.519 0.965
V 0.883 0.200 0.520
V 0.982 0.155 0.037
V 0.455 0.128 0.450
V 0.373 0.189 0.976
Ag 0.183 0.308 0.302
Ag 0.472 0.351 0.700
Au 0.535 0.013 0.750
Au 0.488 0.533 0.257
Au 0.127 0.670 0.247
Au 0.174 0.146 0.745
Au 0.210 0.665 0.769
Au 0.820 0.363 0.245
Au 0.846 0.316 0.752
Au 0.788 0.831 0.256
Au 0.465 0.012 0.234
O 0.635 0.765 0.452
O 0.513 0.863 0.936
O 0.036 0.906 0.559
O 0.179 0.808 0.068
O 0.665 0.902 0.657
O 0.280 0.568 0.159
O 0.995 0.783 0.344
O 0.383 0.110 0.842
O 0.341 0.935 0.456
O 0.805 0.715 0.960
O 0.321 0.743 0.546
O 0.877 0.960 0.042
O 0.302 0.463 0.456
O 0.149 0.506 0.941
O 0.673 0.527 0.562
O 0.835 0.486 0.054
O 0.332 0.546 0.672
O 0.944 0.235 0.159
O 0.694 0.480 0.343
O 0.083 0.788 0.854
O 0.006 0.618 0.489
O 0.463 0.380 0.957
O 0.987 0.402 0.543
O 0.528 0.627 0.024
O 0.994 0.138 0.434
O 0.850 0.182 0.940
O 0.369 0.219 0.539
O 0.535 0.168 0.059
O 0.970 0.194 0.655
O 0.601 0.886 0.156
O 0.343 0.134 0.326
O 0.723 0.449 0.835
O 0.686 0.270 0.450
O 0.160 0.049 0.986
O 0.661 0.055 0.506
O 0.217 0.297 0.047
K has 6 O at 2.55–2.93 Å; V has 5 O at 1.58–2.01 Å, not counting any longer bonds; Ag has 3 O at 2.17–2.44 Å; Au has 2 O at 1.97–2.03 Å.
By those neighbours, no two K share an anion; the V polyhedra share corners and edges with one another and form chains; no two Ag share an anion; the Au polyhedra share corners with one another and form isolated groups. All the bonds between cations and anions together form a three-dimensional network.
Volume 14.69 Å³/atom. Energy +18.9 meV/atom above DFT's lowest, where the learned potential had +3.2 above its own lowest of these.
On the final k-mesh, 3×3×2, the largest force is 0.024 eV/Å.
The gap is 1.48 eV, and direct to within 0.005 eV.
The valence top lies at k = (0.333, 0.000, 0.500) in the calculated cell's axes, and is 55% Au d, 19% O p, 12% Au s, 9% Ag d and 4% V d. Its inverse masses along x, y and z are 0.60, 0.38 and 0.02 per electron mass.
The conduction bottom lies at k = (0.333, 0.000, 0.000) in the calculated cell's axes, and is 84% V d and 12% O p. Its inverse masses along x, y and z are 0.02, 0.04 and 0.13 per electron mass.
The relaxation and the bands in r²SCAN+rVV10 took 14965 s on 16 CPU cores (AMD EPYC).
In our DFT code, on that code's own k-mesh, r²SCAN without rVV10 gives a gap of 1.46 eV and the hybrid with 17.7% exact exchange 2.71 eV. That share is 1/ε∞, with ε∞ = 5.66 from r²SCAN's linear response for S420, since this one's own ε∞ wasn't calculated. Adding the shift gives 2.73 eV.

S401, an ordered state, has 60 atoms in the cell that was calculated.
Its relaxation, from the learned potential's structure, with the volume in Å³/atom, the pressure in GPa, the largest force in eV/Å and the energy in meV/atom above the last step's:
14.958 -0.74 0.274 +1.31
14.685 -0.03 0.264 +1.22
14.708 +0.14 0.196 +0.41
14.793 +0.01 0.151 +0.36
14.773 -0.03 0.131 +0.23
14.732 -0.01 0.118 +0.17
14.737 +0.07 0.046 +0.05
14.754 +0.05 0.062 +0.03
14.754 +0.02 0.031 0.00
Relaxed:
P1; a 8.345, b 9.445, c 13.320, α 107.7, β 90.5, γ 116.1
K 0.377 0.117 0.054
V 0.933 0.671 0.572
V 0.756 0.325 0.925
V 0.570 0.352 0.387
V 0.381 0.963 0.782
V 0.627 0.032 0.220
V 0.423 0.635 0.617
V 0.251 0.701 0.049
V 0.046 0.311 0.450
V 0.266 0.355 0.901
V 0.087 0.978 0.270
V 0.899 0.018 0.740
V 0.723 0.653 0.091
Ag 0.081 0.491 0.754
Ag 0.912 0.725 0.860
Au 0.109 0.502 0.246
Au 0.882 0.185 0.072
Au 0.470 0.518 0.239
Au 0.531 0.482 0.754
Au 0.988 0.990 0.507
Au 0.417 0.147 0.581
Au 0.188 0.813 0.415
Au 0.783 0.169 0.598
Au 0.556 0.838 0.420
O 0.930 0.597 0.668
O 0.822 0.419 0.836
O 0.132 0.705 0.529
O 0.927 0.289 0.957
O 0.477 0.256 0.472
O 0.352 0.033 0.686
O 0.768 0.540 0.454
O 0.731 0.458 0.043
O 0.607 0.221 0.272
O 0.560 0.122 0.887
O 0.419 0.407 0.350
O 0.202 0.920 0.839
O 0.623 0.949 0.313
O 0.488 0.727 0.527
O 0.831 0.077 0.183
O 0.594 0.597 0.646
O 0.154 0.611 0.137
O 0.066 0.395 0.356
O 0.459 0.896 0.107
O 0.388 0.763 0.732
O 0.264 0.553 0.930
O 0.217 0.441 0.564
O 0.118 0.761 0.007
O 0.844 0.283 0.487
O 0.242 0.284 0.998
O 0.167 0.083 0.193
O 0.471 0.378 0.868
O 0.250 0.934 0.307
O 0.847 0.927 0.828
O 0.751 0.736 0.999
O 0.103 0.209 0.782
O 0.045 0.109 0.394
O 0.930 0.874 0.621
O 0.889 0.788 0.209
O 0.724 0.051 0.707
O 0.515 0.621 0.124
K has 6 O at 2.56–2.94 Å; V has 4 O at 1.59–1.88 Å; Ag has 5 or 6 O at 2.30–2.81 Å (uncounted ones from 2.88); Au has 2 O at 1.96–2.07 Å.
By those neighbours, no two K share an anion; the V polyhedra share corners with one another and form chains; the Ag polyhedra share edges with one another and form isolated groups; no two Au share an anion. All the bonds between cations and anions together form a three-dimensional network.

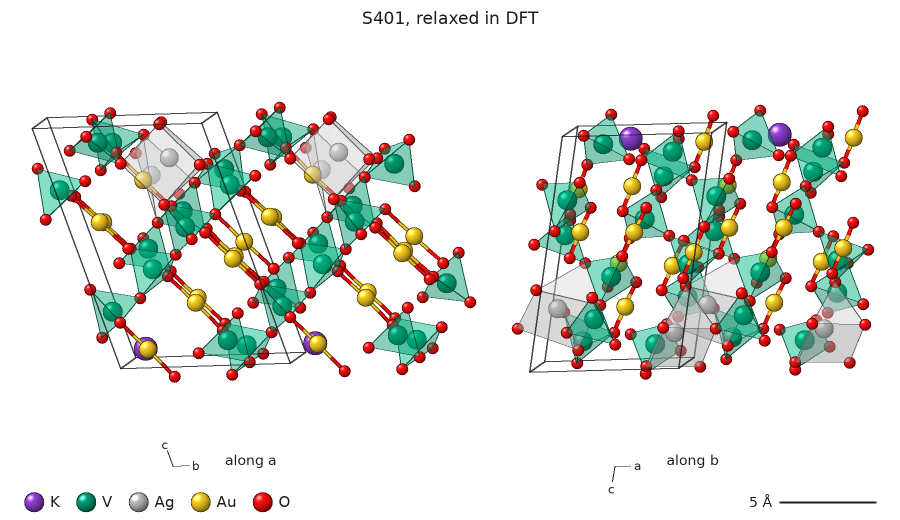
S401, relaxed in DFT, seen along a (left) and along b (right), with its conventional cell outlined. Polyhedra are drawn round V and Ag, and the bonds of K are left out.

Volume 14.75 Å³/atom. Energy +6.0 meV/atom above DFT's lowest, where the learned potential had +11.0 above its own lowest of these.
On the final k-mesh, 3×3×2, the largest force is 0.030 eV/Å.
The gap is 1.22 eV, and direct to within 0.005 eV.
The valence top lies at k = (0.000, 0.333, 0.000) in the calculated cell's axes, and is 62% Au d, 15% O p, 14% V d and 5% Au s. Its inverse masses along x, y and z are 0.41, 0.11 and 0.07 per electron mass.
The conduction bottom lies at k = (0.000, 0.000, 0.500) in the calculated cell's axes, and is 72% V d, 14% O p and 6% Au d. Its inverse masses along x, y and z are 0.19, -0.12 and 0.01 per electron mass.
The relaxation and the bands in r²SCAN+rVV10 took 19657 s on 16 CPU cores (AMD EPYC).
In our DFT code, on that code's own k-mesh, r²SCAN without rVV10 gives a gap of 1.20 eV and the hybrid with 17.7% exact exchange 2.23 eV. That share is 1/ε∞, with ε∞ = 5.66 from r²SCAN's linear response for S420, since this one's own ε∞ wasn't calculated. Adding the shift gives 2.25 eV.
The density of states per eV and atom, smeared by 0.1 eV, against the energy in eV from the valence top. An orbital's share counts only what lies in the atoms' spheres. Energies with no states are left out. Columns: total, O p, V d, Ag d, Au d.
-7.8: 0.09 0.04 0.01 0.00 0.02
-7.6: 0.21 0.10 0.03 0.00 0.05
-7.4: 0.26 0.13 0.03 0.00 0.06
-7.2: 0.10 0.05 0.01 0.00 0.02
-7.0: 0.07 0.03 0.01 0.00 0.02
-6.8: 0.52 0.24 0.05 0.00 0.11
-6.6: 0.41 0.19 0.04 0.00 0.09
-6.4: 0.21 0.11 0.04 0.00 0.01
-6.2: 0.41 0.21 0.08 0.00 0.03
-6.0: 0.81 0.40 0.15 0.00 0.07
-5.8: 1.04 0.53 0.20 0.00 0.07
-5.6: 0.93 0.47 0.15 0.00 0.07
-5.4: 0.91 0.44 0.13 0.01 0.08
-5.2: 1.06 0.49 0.14 0.01 0.11
-5.0: 0.99 0.46 0.12 0.01 0.11
-4.8: 1.01 0.48 0.12 0.02 0.12
-4.6: 0.95 0.45 0.10 0.02 0.13
-4.4: 0.94 0.42 0.09 0.02 0.17
-4.2: 0.96 0.40 0.08 0.03 0.21
-4.0: 1.00 0.39 0.07 0.03 0.26
-3.8: 0.97 0.40 0.06 0.02 0.24
-3.6: 0.94 0.40 0.06 0.03 0.22
-3.4: 0.98 0.43 0.05 0.04 0.21
-3.2: 1.05 0.46 0.05 0.04 0.25
-3.0: 1.11 0.45 0.05 0.04 0.33
-2.8: 1.13 0.46 0.05 0.04 0.34
-2.6: 1.07 0.44 0.05 0.06 0.31
-2.4: 0.89 0.31 0.03 0.09 0.31
-2.2: 0.82 0.20 0.02 0.13 0.34
-2.0: 0.81 0.19 0.03 0.10 0.36
-1.8: 0.87 0.20 0.04 0.12 0.38
-1.6: 0.91 0.23 0.04 0.17 0.33
-1.4: 0.75 0.21 0.04 0.12 0.26
-1.2: 0.83 0.25 0.04 0.11 0.30
-1.0: 0.37 0.11 0.02 0.07 0.12
-0.8: 0.26 0.05 0.01 0.07 0.07
-0.6: 0.21 0.03 0.01 0.02 0.10
-0.4: 0.12 0.02 0.01 0.00 0.06
-0.2: 0.06 0.01 0.00 0.00 0.03
0.0: 0.13 0.02 0.01 0.00 0.07
0.2: 0.01 0.00 0.00 0.00 0.01
1.0: 0.01 0.00 0.00 0.00 0.00
1.2: 0.18 0.02 0.11 0.00 0.01
1.4: 0.41 0.05 0.26 0.00 0.01
1.6: 0.46 0.06 0.29 0.00 0.01
1.8: 0.58 0.08 0.36 0.00 0.02
2.0: 0.56 0.08 0.35 0.00 0.02
2.2: 0.70 0.11 0.43 0.00 0.02
2.4: 0.72 0.12 0.45 0.00 0.02
2.6: 0.69 0.12 0.42 0.00 0.02
2.8: 0.64 0.11 0.38 0.00 0.02
3.0: 0.55 0.10 0.32 0.00 0.01
3.2: 0.58 0.11 0.34 0.00 0.01
3.4: 0.54 0.10 0.30 0.00 0.01
3.6: 0.42 0.08 0.21 0.00 0.01
3.8: 0.43 0.09 0.20 0.00 0.02
4.0: 0.55 0.12 0.26 0.00 0.02
4.2: 0.55 0.12 0.25 0.00 0.02
4.4: 0.56 0.13 0.25 0.00 0.02
4.6: 0.57 0.13 0.25 0.00 0.02

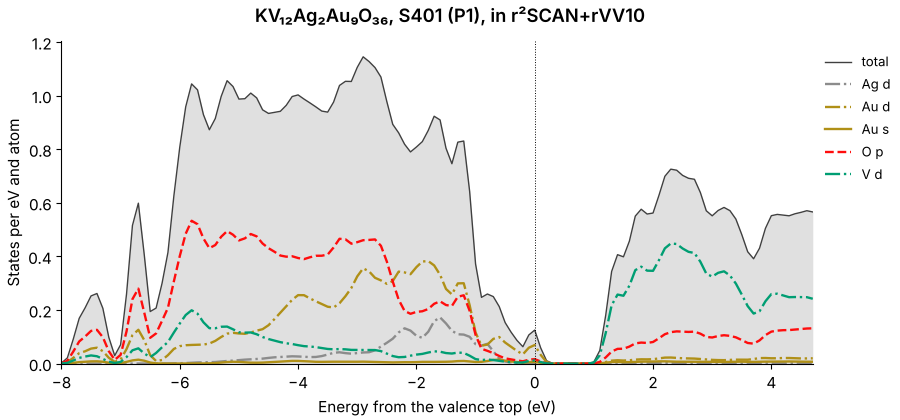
Density of states of S401, smeared by 0.1 eV. The gap on the k-mesh is 1.22 eV. The valence top has most weight on Au d, and the conduction bottom on V d. No bands along a path were calculated for this cell of 60 atoms.

S420, an ordered state, has 60 atoms in the cell that was calculated.
Its relaxation, from the learned potential's structure, with the volume in Å³/atom, the pressure in GPa, the largest force in eV/Å and the energy in meV/atom above the last step's:
15.477 -0.71 0.218 +1.18
15.169 +0.04 0.222 +1.28
15.306 -0.10 0.115 +0.22
15.229 +0.25 0.176 +0.41
15.278 +0.04 0.050 +0.02
15.268 +0.02 0.060 +0.06
15.274 -0.02 0.038 0.00
Relaxed:
P1; a 8.767, b 9.452, c 13.372, α 71.2, β 89.8, γ 62.5
K 0.496 0.365 0.816
V 0.003 0.194 0.197
V 0.964 0.872 0.370
V 0.193 0.799 0.802
V 0.832 0.150 0.653
V 0.670 0.856 0.846
V 0.659 0.506 0.005
V 0.854 0.492 0.489
V 0.494 0.805 0.300
V 0.324 0.535 0.535
V 0.299 0.193 0.693
V 0.528 0.141 0.136
V 0.161 0.473 0.973
Ag 0.581 0.699 0.653
Ag 0.973 0.668 0.672
Au 0.362 0.015 0.486
Au 0.708 0.017 0.511
Au 0.057 0.673 0.172
Au 0.101 0.356 0.340
Au 0.409 0.637 0.146
Au 0.449 0.341 0.335
Au 0.791 0.985 0.997
Au 0.048 0.322 0.840
Au 0.133 0.984 0.006
O 0.088 0.086 0.118
O 0.149 0.250 0.228
O 0.704 0.415 0.918
O 0.965 0.068 0.316
O 0.383 0.744 0.763
O 0.807 0.381 0.131
O 0.026 0.945 0.690
O 0.766 0.904 0.401
O 0.176 0.604 0.848
O 0.184 0.881 0.896
O 0.659 0.125 0.622
O 0.109 0.567 0.062
O 0.726 0.773 0.752
O 0.839 0.879 0.885
O 0.330 0.110 0.599
O 0.641 0.714 0.956
O 0.052 0.458 0.455
O 0.470 0.058 0.804
O 0.693 0.625 0.371
O 0.459 0.531 0.032
O 0.852 0.297 0.538
O 0.824 0.582 0.580
O 0.363 0.744 0.258
O 0.788 0.224 0.749
O 0.397 0.452 0.442
O 0.473 0.562 0.587
O 0.999 0.780 0.281
O 0.283 0.399 0.649
O 0.725 0.106 0.102
O 0.126 0.737 0.488
O 0.362 0.276 0.019
O 0.106 0.215 0.728
O 0.529 0.944 0.188
O 0.500 0.229 0.227
O 0.997 0.436 0.950
O 0.388 0.904 0.381
K has 8 O at 2.57–3.07 Å; V has 4 O at 1.60–1.82 Å; Ag has 3 or 4 O at 2.25–2.68 Å; Au has 2 O at 1.96–2.02 Å.
By those neighbours, no two K share an anion; the V polyhedra share corners with one another and form chains; the Ag polyhedra share edges with one another and form isolated groups; no two Au share an anion. All the bonds between cations and anions together form a three-dimensional network.

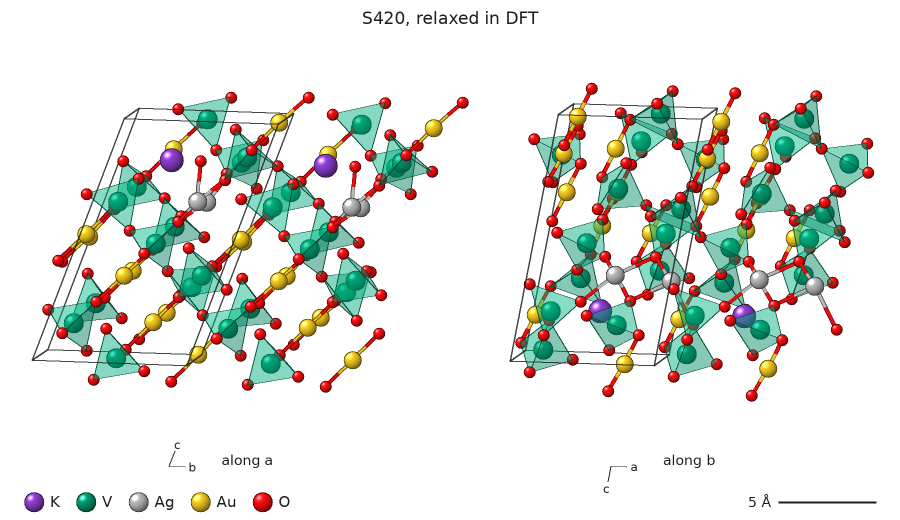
S420, relaxed in DFT, seen along a (left) and along b (right), with its conventional cell outlined. Polyhedra are drawn round V, and the bonds of K are left out.

Volume 15.27 Å³/atom. Energy 0.0 meV/atom above DFT's lowest, where the learned potential had +11.2 above its own lowest of these.
On the final k-mesh, 3×3×2, the largest force is 0.043 eV/Å.
The gap is 1.37 eV, and the smallest direct one 1.40 eV.
The valence top lies at k = (-0.333, 0.333, 0.000) in the calculated cell's axes, and is 61% Au d, 15% O p, 8% Au s, 8% V d and 4% Ag d. Its inverse masses along x, y and z are 0.08, 0.60 and 0.40 per electron mass.
The conduction bottom lies at k = (0.333, 0.000, 0.000) in the calculated cell's axes, and is 78% V d, 12% O p and 3% Au s. Its inverse masses along x, y and z are 0.08, 0.18 and 0.13 per electron mass.
The relaxation and the bands in r²SCAN+rVV10 took 17909 s on 16 CPU cores (Intel(R) Xeon(R) Processor).
In our DFT code, on that code's own k-mesh, r²SCAN without rVV10 gives a gap of 1.37 eV and the hybrid with 17.7% exact exchange 2.49 eV. That share is 1/ε∞, with ε∞ = 5.66 from r²SCAN's linear response for this state. Adding the shift gives 2.50 eV.
The bands nearest the valence top, in eV from it:
Γ: -1.11 -1.07 -0.94 -0.81 -0.46 -0.43 -0.23 -0.06 1.41 1.52 1.60 1.64 1.69 1.78 1.84 1.86
X: -1.03 -0.99 -0.97 -0.81 -0.60 -0.41 -0.14 -0.07 1.36 1.48 1.63 1.64 1.68 1.72 1.80 1.83
Y: -1.08 -0.98 -0.95 -0.76 -0.47 -0.44 -0.22 -0.15 1.40 1.47 1.59 1.63 1.70 1.74 1.86 1.92
Z: -1.03 -1.00 -0.94 -0.79 -0.52 -0.42 -0.22 -0.08 1.45 1.51 1.55 1.61 1.67 1.77 1.82 1.84
R: -1.06 -0.99 -0.98 -0.78 -0.44 -0.38 -0.36 -0.04 1.39 1.43 1.65 1.66 1.69 1.70 1.76 1.87
T: -1.02 -0.94 -0.91 -0.76 -0.56 -0.43 -0.30 -0.04 1.41 1.46 1.61 1.67 1.69 1.77 1.86 1.89
U: -1.05 -1.01 -1.00 -0.84 -0.48 -0.41 -0.25 -0.04 1.40 1.47 1.50 1.64 1.71 1.76 1.84 1.92
V: -1.04 -1.02 -0.96 -0.75 -0.56 -0.40 -0.23 -0.03 1.41 1.45 1.52 1.66 1.70 1.73 1.86 1.88
0.2 of the way from Γ to X: -1.10 -1.06 -0.94 -0.81 -0.46 -0.44 -0.23 -0.06 1.41 1.51 1.60 1.64 1.68 1.78 1.83 1.87
0.4 of the way from Γ to X: -1.07 -1.04 -0.96 -0.81 -0.49 -0.43 -0.21 -0.05 1.40 1.51 1.60 1.64 1.67 1.77 1.82 1.89
0.6 of the way from Γ to X: -1.05 -1.02 -0.97 -0.82 -0.54 -0.42 -0.19 -0.05 1.38 1.50 1.61 1.65 1.67 1.76 1.81 1.86
0.8 of the way from Γ to X: -1.04 -0.99 -0.97 -0.82 -0.58 -0.41 -0.16 -0.06 1.37 1.48 1.62 1.64 1.67 1.74 1.81 1.83
0.2 of the way from Y to Γ: -1.08 -0.99 -0.94 -0.77 -0.47 -0.44 -0.21 -0.15 1.40 1.48 1.59 1.63 1.70 1.75 1.85 1.92
0.4 of the way from Y to Γ: -1.09 -1.01 -0.94 -0.78 -0.47 -0.44 -0.20 -0.13 1.40 1.49 1.58 1.65 1.70 1.75 1.83 1.90
0.6 of the way from Y to Γ: -1.10 -1.04 -0.94 -0.79 -0.47 -0.44 -0.21 -0.10 1.41 1.50 1.58 1.66 1.69 1.76 1.82 1.89
0.8 of the way from Y to Γ: -1.11 -1.06 -0.94 -0.80 -0.46 -0.44 -0.22 -0.07 1.41 1.51 1.59 1.65 1.69 1.77 1.82 1.87
0.2 of the way from Γ to Z: -1.11 -1.07 -0.94 -0.80 -0.46 -0.44 -0.21 -0.08 1.41 1.51 1.59 1.66 1.69 1.78 1.84 1.86
0.4 of the way from Γ to Z: -1.09 -1.04 -0.93 -0.79 -0.47 -0.44 -0.18 -0.12 1.42 1.51 1.58 1.67 1.70 1.78 1.85 1.85
0.6 of the way from Γ to Z: -1.06 -1.01 -0.92 -0.79 -0.48 -0.43 -0.18 -0.12 1.43 1.50 1.57 1.65 1.71 1.77 1.81 1.86
0.8 of the way from Γ to Z: -1.05 -1.00 -0.93 -0.79 -0.51 -0.42 -0.21 -0.10 1.44 1.50 1.56 1.63 1.68 1.77 1.80 1.85
0.2 of the way from R to Γ: -1.06 -1.01 -0.97 -0.78 -0.45 -0.38 -0.34 -0.05 1.39 1.44 1.64 1.66 1.68 1.72 1.78 1.87
0.4 of the way from R to Γ: -1.07 -1.04 -0.96 -0.78 -0.45 -0.40 -0.31 -0.05 1.39 1.47 1.62 1.65 1.67 1.74 1.81 1.88
0.6 of the way from R to Γ: -1.09 -1.06 -0.95 -0.79 -0.46 -0.41 -0.27 -0.06 1.40 1.50 1.60 1.65 1.68 1.76 1.83 1.87
0.8 of the way from R to Γ: -1.10 -1.07 -0.94 -0.80 -0.46 -0.43 -0.24 -0.06 1.41 1.51 1.60 1.64 1.68 1.77 1.83 1.86
0.2 of the way from Γ to T: -1.10 -1.06 -0.94 -0.80 -0.46 -0.44 -0.21 -0.10 1.41 1.52 1.61 1.65 1.69 1.77 1.82 1.87
0.4 of the way from Γ to T: -1.03 -1.02 -0.93 -0.77 -0.47 -0.44 -0.20 -0.14 1.39 1.52 1.64 1.66 1.69 1.74 1.80 1.85
0.6 of the way from Γ to T: -1.01 -0.96 -0.92 -0.75 -0.50 -0.44 -0.27 -0.10 1.38 1.51 1.65 1.67 1.69 1.72 1.80 1.84
0.8 of the way from Γ to T: -1.01 -0.93 -0.92 -0.75 -0.55 -0.43 -0.30 -0.06 1.39 1.48 1.62 1.67 1.69 1.76 1.84 1.86
0.2 of the way from U to Γ: -1.06 -1.04 -0.98 -0.83 -0.48 -0.41 -0.25 -0.04 1.40 1.47 1.51 1.64 1.70 1.77 1.84 1.91
0.4 of the way from U to Γ: -1.08 -1.06 -0.96 -0.82 -0.48 -0.41 -0.24 -0.04 1.41 1.47 1.53 1.66 1.68 1.78 1.83 1.90
0.6 of the way from U to Γ: -1.10 -1.07 -0.95 -0.81 -0.47 -0.42 -0.24 -0.05 1.41 1.49 1.56 1.66 1.68 1.79 1.83 1.89
0.8 of the way from U to Γ: -1.11 -1.07 -0.94 -0.81 -0.46 -0.43 -0.23 -0.06 1.41 1.51 1.59 1.65 1.68 1.78 1.83 1.87
0.2 of the way from Γ to V: -1.10 -1.06 -0.94 -0.80 -0.46 -0.44 -0.23 -0.05 1.41 1.51 1.58 1.65 1.69 1.77 1.84 1.86
0.4 of the way from Γ to V: -1.09 -1.05 -0.95 -0.79 -0.48 -0.44 -0.24 -0.03 1.41 1.50 1.56 1.66 1.69 1.77 1.83 1.88
0.6 of the way from Γ to V: -1.07 -1.04 -0.95 -0.77 -0.52 -0.42 -0.24 -0.02 1.41 1.48 1.54 1.66 1.69 1.76 1.83 1.89
0.8 of the way from Γ to V: -1.04 -1.04 -0.96 -0.76 -0.55 -0.41 -0.23 -0.03 1.41 1.46 1.53 1.66 1.70 1.75 1.84 1.89
The density of states per eV and atom, smeared by 0.1 eV, against the energy in eV from the valence top. An orbital's share counts only what lies in the atoms' spheres. Energies with no states are left out. Columns: total, O p, V d, Ag d, Au d.
-7.6: 0.16 0.08 0.02 0.00 0.04
-7.4: 0.29 0.14 0.04 0.00 0.07
-7.2: 0.20 0.10 0.02 0.00 0.05
-7.0: 0.01 0.00 0.00 0.00 0.00
-6.8: 0.13 0.06 0.01 0.00 0.03
-6.6: 0.51 0.23 0.04 0.00 0.12
-6.4: 0.19 0.09 0.02 0.00 0.04
-6.2: 0.07 0.03 0.02 0.00 0.00
-6.0: 0.65 0.35 0.16 0.00 0.02
-5.8: 1.17 0.60 0.24 0.00 0.07
-5.6: 1.21 0.61 0.22 0.01 0.09
-5.4: 0.87 0.43 0.13 0.01 0.08
-5.2: 0.95 0.46 0.14 0.02 0.08
-5.0: 1.07 0.53 0.14 0.02 0.09
-4.8: 1.06 0.52 0.12 0.02 0.10
-4.6: 1.01 0.49 0.11 0.02 0.12
-4.4: 0.93 0.44 0.09 0.02 0.14
-4.2: 0.91 0.40 0.07 0.02 0.16
-4.0: 0.93 0.39 0.06 0.02 0.20
-3.8: 1.04 0.41 0.06 0.03 0.26
-3.6: 0.99 0.41 0.05 0.03 0.25
-3.4: 1.08 0.42 0.05 0.04 0.31
-3.2: 1.11 0.46 0.05 0.04 0.30
-3.0: 1.01 0.47 0.04 0.04 0.23
-2.8: 0.92 0.43 0.03 0.04 0.20
-2.6: 0.86 0.37 0.03 0.05 0.23
-2.4: 0.98 0.34 0.03 0.09 0.33
-2.2: 0.91 0.25 0.03 0.21 0.28
-2.0: 0.83 0.18 0.04 0.15 0.35
-1.8: 1.00 0.21 0.05 0.17 0.44
-1.6: 0.93 0.23 0.05 0.11 0.41
-1.4: 0.78 0.22 0.04 0.09 0.32
-1.2: 0.89 0.27 0.04 0.06 0.38
-1.0: 0.62 0.20 0.02 0.03 0.26
-0.8: 0.21 0.04 0.01 0.02 0.09
-0.6: 0.14 0.02 0.01 0.02 0.05
-0.4: 0.25 0.04 0.02 0.07 0.07
-0.2: 0.18 0.02 0.01 0.01 0.09
0.0: 0.12 0.01 0.01 0.00 0.06
0.2: 0.01 0.00 0.00 0.00 0.00
1.2: 0.02 0.00 0.01 0.00 0.00
1.4: 0.27 0.03 0.17 0.00 0.01
1.6: 0.48 0.07 0.31 0.00 0.01
1.8: 0.54 0.08 0.35 0.00 0.01
2.0: 0.52 0.07 0.33 0.00 0.01
2.2: 0.62 0.09 0.38 0.00 0.02
2.4: 0.76 0.12 0.47 0.00 0.02
2.6: 0.76 0.12 0.46 0.00 0.02
2.8: 0.64 0.10 0.39 0.00 0.02
3.0: 0.49 0.08 0.29 0.00 0.01
3.2: 0.62 0.11 0.37 0.00 0.01
3.4: 0.70 0.13 0.41 0.00 0.01
3.6: 0.49 0.09 0.28 0.00 0.01
3.8: 0.29 0.05 0.15 0.00 0.01
4.0: 0.31 0.06 0.14 0.00 0.01
4.2: 0.43 0.09 0.20 0.00 0.02
4.4: 0.69 0.15 0.33 0.00 0.02
4.6: 0.77 0.18 0.35 0.00 0.02
4.8: 0.71 0.17 0.29 0.00 0.03
5.0: 0.67 0.17 0.25 0.00 0.03
5.2: 0.39 0.10 0.11 0.00 0.02
5.4: 0.28 0.06 0.05 0.00 0.02
5.6: 0.20 0.04 0.03 0.00 0.02
5.8: 0.21 0.05 0.03 0.00 0.02
6.0: 0.14 0.03 0.02 0.00 0.01
6.2: 0.14 0.03 0.01 0.00 0.01
6.4: 0.20 0.04 0.02 0.00 0.01
6.6: 0.16 0.03 0.01 0.00 0.01
6.8: 0.16 0.02 0.01 0.00 0.01
7.0: 0.15 0.02 0.01 0.00 0.01
7.2: 0.15 0.02 0.01 0.00 0.01
7.4: 0.15 0.02 0.00 0.00 0.00
7.6: 0.13 0.02 0.00 0.00 0.00
7.8: 0.14 0.02 0.00 0.00 0.00
8.0: 0.19 0.02 0.01 0.00 0.01
8.2: 0.18 0.02 0.00 0.00 0.01
8.4: 0.23 0.03 0.01 0.00 0.01
8.6: 0.27 0.03 0.01 0.00 0.01
8.8: 0.24 0.02 0.00 0.00 0.01
9.0: 0.25 0.02 0.01 0.00 0.01
9.2: 0.23 0.02 0.01 0.00 0.01
9.4: 0.25 0.02 0.01 0.00 0.01
9.6: 0.29 0.03 0.01 0.00 0.01
9.8: 0.27 0.03 0.01 0.00 0.01
10.0: 0.32 0.03 0.01 0.00 0.01
10.2: 0.36 0.04 0.01 0.00 0.01
10.4: 0.32 0.03 0.01 0.00 0.01
10.6: 0.34 0.03 0.01 0.00 0.01
10.8: 0.31 0.03 0.01 0.00 0.01
11.0: 0.33 0.03 0.01 0.00 0.01
11.2: 0.36 0.04 0.01 0.00 0.01
11.4: 0.38 0.04 0.01 0.00 0.01
11.6: 0.38 0.04 0.01 0.00 0.01
11.8: 0.36 0.04 0.01 0.00 0.01
12.0: 0.42 0.04 0.01 0.00 0.01
12.2: 0.37 0.04 0.01 0.00 0.01

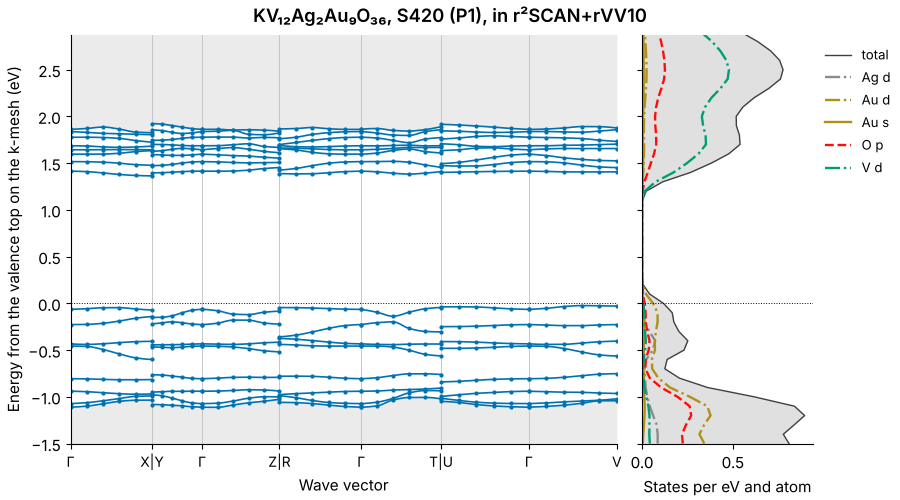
Bands and density of states of S420, in its cell of 60 atoms. The gap is 1.37 eV and indirect. The valence top lies at k = (-0.33, 0.33, 0.00) in the calculated cell's axes with most weight on Au d, and the conduction bottom at k = (0.33, 0.00, 0.00) in the calculated cell's axes with most on V d. Dots are calculated levels and lines join them in order of energy; only 16 bands round the valence top were kept, and any others lie in the grey areas.

S5, an ordered state, has 60 atoms in the cell that was calculated.
Its relaxation, from the learned potential's structure, with the volume in Å³/atom, the pressure in GPa, the largest force in eV/Å and the energy in meV/atom above the last step's:
15.015 -0.75 0.421 +1.90
14.722 -0.06 0.454 +1.22
14.677 +0.16 0.255 +0.65
14.762 0.00 0.205 +0.35
14.781 -0.10 0.085 +0.19
14.732 +0.02 0.103 +0.06
14.732 +0.04 0.051 +0.02
14.743 +0.03 0.034 0.00
Relaxed:
P1; a 7.492, b 9.847, c 12.870, α 100.6, β 97.9, γ 104.9
K 0.707 0.698 0.740
V 0.557 0.881 0.528
V 0.631 0.819 0.025
V 0.127 0.815 0.473
V 0.033 0.846 0.978
V 0.221 0.557 0.546
V 0.291 0.478 0.024
V 0.795 0.477 0.469
V 0.678 0.516 0.963
V 0.899 0.210 0.517
V 0.977 0.149 0.041
V 0.468 0.137 0.453
V 0.365 0.184 0.978
Ag 0.183 0.307 0.310
Ag 0.890 0.274 0.797
Au 0.535 0.016 0.753
Au 0.484 0.531 0.253
Au 0.128 0.672 0.243
Au 0.184 0.147 0.740
Au 0.202 0.678 0.767
Au 0.821 0.363 0.242
Au 0.787 0.831 0.254
Au 0.461 0.007 0.235
Au 0.541 0.327 0.696
O 0.638 0.775 0.451
O 0.500 0.863 0.937
O 0.040 0.906 0.556
O 0.165 0.799 0.063
O 0.675 0.916 0.659
O 0.272 0.564 0.155
O 0.003 0.789 0.339
O 0.375 0.102 0.844
O 0.349 0.947 0.460
O 0.786 0.711 0.956
O 0.330 0.753 0.544
O 0.867 0.956 0.043
O 0.314 0.470 0.460
O 0.126 0.480 0.933
O 0.690 0.544 0.555
O 0.822 0.492 0.056
O 0.333 0.566 0.675
O 0.945 0.231 0.163
O 0.694 0.481 0.336
O 0.062 0.788 0.851
O 0.016 0.622 0.479
O 0.451 0.374 0.959
O 0.994 0.413 0.543
O 0.506 0.622 0.016
O 0.004 0.154 0.425
O 0.845 0.179 0.943
O 0.391 0.234 0.548
O 0.531 0.168 0.062
O 0.996 0.198 0.642
O 0.593 0.881 0.156
O 0.347 0.132 0.328
O 0.709 0.435 0.838
O 0.691 0.277 0.450
O 0.152 0.044 0.990
O 0.671 0.063 0.501
O 0.211 0.291 0.049
K has 5 O at 2.55–2.73 Å; V has 5 O at 1.58–2.01 Å, not counting any longer bonds; Ag has 4 O at 2.20–2.57 Å; Au has 2 O at 1.97–2.02 Å.
By those neighbours, no two K share an anion; the V polyhedra share corners and edges with one another and form chains; no two Ag share an anion; the Au polyhedra share corners with one another and form isolated groups. All the bonds between cations and anions together form a three-dimensional network.

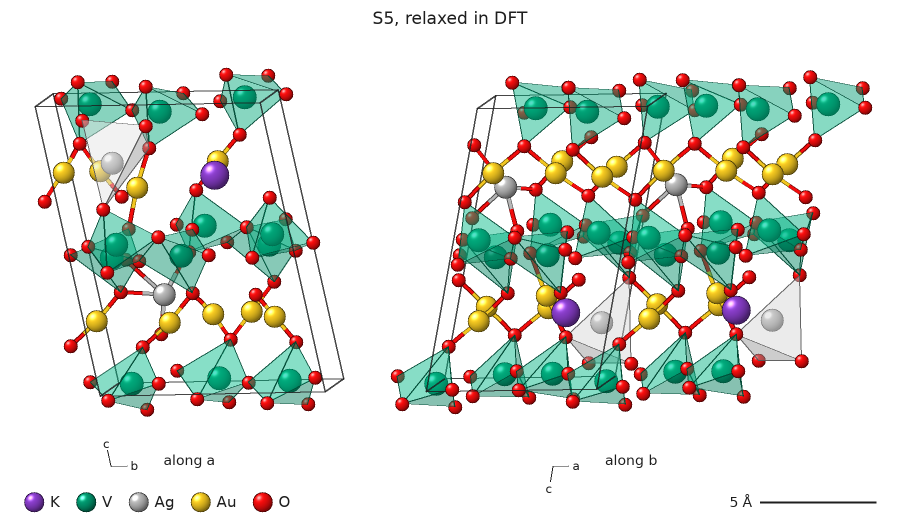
S5, relaxed in DFT, seen along a (left) and along b (right), with its conventional cell outlined. Polyhedra are drawn round V and Ag where four to nine neighbours enclose it, and the bonds of K are left out.

Volume 14.74 Å³/atom. Energy +16.2 meV/atom above DFT's lowest, where the learned potential had +3.5 above its own lowest of these.
On the final k-mesh, 3×3×2, the largest force is 0.033 eV/Å.
The gap is 1.50 eV, and direct to within 0.005 eV.
The valence top lies at k = (0.333, 0.000, 0.500) in the calculated cell's axes, and is 55% Au d, 19% O p, 12% Au s, 9% Ag d and 4% V d. Its inverse masses along x, y and z are 0.59, 0.31 and 0.02 per electron mass.
The conduction bottom lies at k = (0.333, 0.000, 0.000) in the calculated cell's axes, and is 85% V d and 11% O p. Its inverse masses along x, y and z are 0.05, 0.15 and 0.19 per electron mass.
The relaxation and the bands in r²SCAN+rVV10 took 15407 s on 16 CPU cores (AMD EPYC).
In our DFT code, on that code's own k-mesh, r²SCAN without rVV10 gives a gap of 1.48 eV and the hybrid with 17.7% exact exchange 2.72 eV. That share is 1/ε∞, with ε∞ = 5.66 from r²SCAN's linear response for S420, since this one's own ε∞ wasn't calculated. Adding the shift gives 2.74 eV.
The density of states per eV and atom, smeared by 0.1 eV, against the energy in eV from the valence top. An orbital's share counts only what lies in the atoms' spheres. Energies with no states are left out. Columns: total, O p, V d, Ag d, Au d.
-7.6: 0.02 0.01 0.00 0.00 0.01
-7.4: 0.14 0.07 0.01 0.00 0.04
-7.2: 0.15 0.07 0.01 0.00 0.04
-7.0: 0.25 0.12 0.02 0.00 0.06
-6.8: 0.64 0.31 0.06 0.00 0.13
-6.6: 0.52 0.27 0.07 0.00 0.05
-6.4: 0.49 0.26 0.07 0.00 0.03
-6.2: 0.27 0.15 0.04 0.00 0.00
-6.0: 0.30 0.15 0.04 0.00 0.01
-5.8: 0.55 0.28 0.09 0.00 0.03
-5.6: 0.69 0.34 0.10 0.01 0.05
-5.4: 0.80 0.39 0.12 0.01 0.06
-5.2: 0.78 0.38 0.11 0.01 0.06
-5.0: 0.83 0.40 0.11 0.01 0.07
-4.8: 0.84 0.41 0.11 0.01 0.09
-4.6: 0.93 0.46 0.11 0.02 0.09
-4.4: 0.84 0.42 0.10 0.02 0.08
-4.2: 0.79 0.40 0.10 0.02 0.07
-4.0: 0.88 0.44 0.12 0.02 0.08
-3.8: 0.80 0.41 0.10 0.02 0.08
-3.6: 0.85 0.43 0.09 0.02 0.09
-3.4: 0.91 0.47 0.09 0.03 0.10
-3.2: 0.95 0.48 0.08 0.03 0.12
-3.0: 0.94 0.43 0.06 0.04 0.18
-2.8: 0.94 0.41 0.05 0.04 0.23
-2.6: 1.06 0.43 0.04 0.06 0.30
-2.4: 1.19 0.48 0.04 0.07 0.37
-2.2: 1.18 0.43 0.03 0.08 0.43
-2.0: 1.23 0.29 0.03 0.11 0.62
-1.8: 1.39 0.24 0.04 0.17 0.77
-1.6: 1.20 0.22 0.04 0.20 0.58
-1.4: 0.78 0.19 0.03 0.13 0.32
-1.2: 0.67 0.17 0.04 0.07 0.27
-1.0: 0.62 0.16 0.04 0.05 0.26
-0.8: 0.63 0.17 0.04 0.05 0.25
-0.6: 0.39 0.09 0.02 0.04 0.15
-0.4: 0.41 0.07 0.02 0.05 0.16
-0.2: 0.20 0.04 0.01 0.03 0.08
0.0: 0.09 0.01 0.00 0.01 0.04
0.2: 0.01 0.00 0.00 0.00 0.00
1.4: 0.09 0.01 0.06 0.00 0.00
1.6: 0.51 0.06 0.36 0.00 0.01
1.8: 0.60 0.08 0.42 0.00 0.02
2.0: 0.48 0.07 0.33 0.00 0.01
2.2: 0.43 0.07 0.28 0.00 0.01
2.4: 0.44 0.06 0.28 0.00 0.01
2.6: 0.71 0.10 0.46 0.00 0.02
2.8: 0.73 0.11 0.45 0.00 0.02
3.0: 0.62 0.11 0.37 0.00 0.02
3.2: 0.64 0.13 0.37 0.00 0.01
3.4: 0.64 0.13 0.37 0.00 0.01
3.6: 0.54 0.11 0.30 0.00 0.02
3.8: 0.45 0.08 0.23 0.00 0.02
4.0: 0.47 0.09 0.23 0.00 0.02
4.2: 0.49 0.09 0.23 0.00 0.02
4.4: 0.50 0.10 0.23 0.00 0.02
4.6: 0.52 0.11 0.24 0.00 0.02
4.8: 0.55 0.13 0.25 0.00 0.02
5.0: 0.45 0.11 0.20 0.00 0.01
5.2: 0.40 0.10 0.16 0.00 0.02

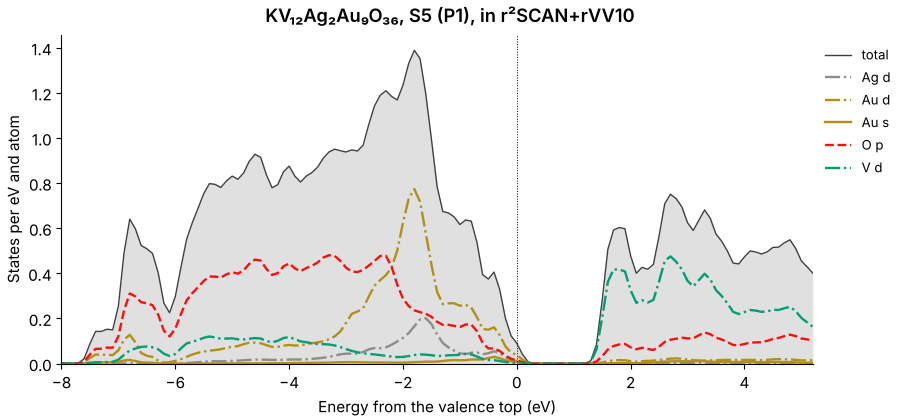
Density of states of S5, smeared by 0.1 eV. The gap on the k-mesh is 1.50 eV. The valence top has most weight on Au d, and the conduction bottom on V d. No bands along a path were calculated for this cell of 60 atoms.

S529, an ordered state, has 60 atoms in the cell that was calculated.
Its relaxation, from the learned potential's structure, with the volume in Å³/atom, the pressure in GPa, the largest force in eV/Å and the energy in meV/atom above the last step's:
15.462 -0.70 0.215 +1.51
15.155 -0.02 0.222 +1.55
15.297 -0.15 0.133 +0.46
15.238 +0.01 0.102 +0.23
15.196 +0.16 0.091 +0.24
15.169 +0.15 0.070 +0.11
15.197 -0.14 0.094 +0.20
15.199 -0.06 0.071 +0.05
15.204 -0.09 0.054 +0.04
15.184 -0.08 0.053 -0.02
15.136 -0.02 0.093 -0.01
15.099 +0.03 0.112 +0.08
15.106 0.00 0.082 -0.01
15.135 -0.06 0.074 0.00
The relaxation didn't finish. Its last structure:
P1; a 8.475, b 9.573, c 13.461, α 70.4, β 89.4, γ 63.8
K 0.478 0.381 0.811
V 0.012 0.182 0.189
V 0.961 0.865 0.367
V 0.197 0.801 0.799
V 0.825 0.153 0.655
V 0.671 0.862 0.851
V 0.655 0.515 0.009
V 0.857 0.488 0.486
V 0.490 0.813 0.303
V 0.333 0.532 0.530
V 0.298 0.192 0.694
V 0.529 0.146 0.137
V 0.155 0.477 0.977
Ag 0.611 0.694 0.654
Ag 0.735 0.428 0.287
Au 0.358 0.007 0.495
Au 0.706 0.013 0.515
Au 0.036 0.672 0.173
Au 0.108 0.339 0.337
Au 0.396 0.656 0.153
Au 0.462 0.335 0.336
Au 0.794 0.994 0.995
Au 0.040 0.329 0.842
Au 0.151 0.984 0.995
O 0.091 0.088 0.104
O 0.166 0.229 0.227
O 0.675 0.439 0.918
O 0.969 0.058 0.306
O 0.380 0.738 0.749
O 0.813 0.373 0.134
O 0.024 0.958 0.693
O 0.762 0.902 0.407
O 0.176 0.610 0.858
O 0.224 0.875 0.890
O 0.652 0.122 0.623
O 0.099 0.561 0.069
O 0.722 0.782 0.759
O 0.847 0.886 0.886
O 0.313 0.103 0.606
O 0.645 0.716 0.964
O 0.060 0.447 0.446
O 0.468 0.059 0.806
O 0.689 0.623 0.367
O 0.455 0.540 0.048
O 0.843 0.301 0.536
O 0.838 0.574 0.574
O 0.339 0.767 0.261
O 0.773 0.228 0.748
O 0.415 0.450 0.438
O 0.481 0.565 0.581
O 0.969 0.781 0.277
O 0.296 0.389 0.641
O 0.729 0.113 0.098
O 0.135 0.729 0.475
O 0.359 0.284 0.023
O 0.098 0.226 0.732
O 0.528 0.950 0.191
O 0.513 0.226 0.230
O 0.988 0.437 0.952
O 0.400 0.900 0.389
K has 7 O at 2.57–3.01 Å; V has 4 O at 1.60–1.84 Å; Ag has 2 or 4 O at 2.24–2.40 Å; Au has 2 O at 1.95–2.02 Å.
By those neighbours, no two K share an anion; the V polyhedra share corners with one another and form chains; no two Ag share an anion; no two Au share an anion. All the bonds between cations and anions together form a three-dimensional network.

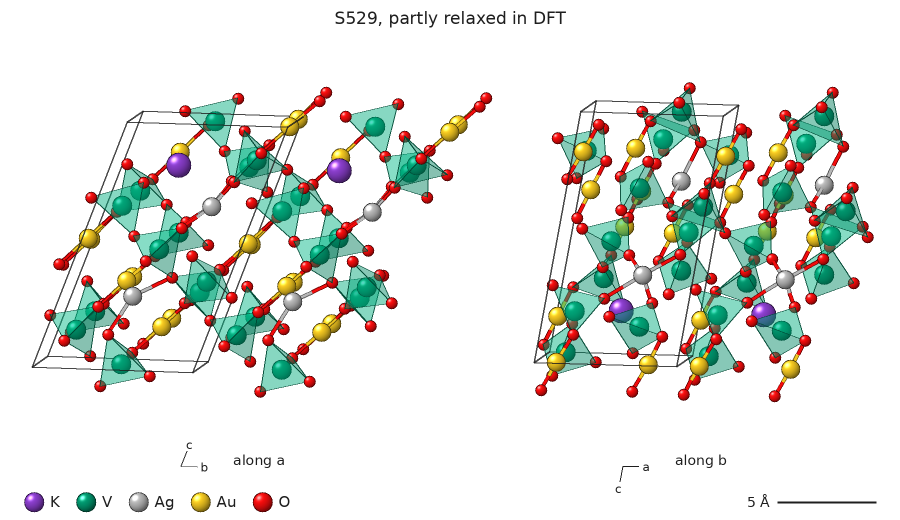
S529, partly relaxed in DFT, seen along a (left) and along b (right), with its conventional cell outlined. Polyhedra are drawn round V, and the bonds of K are left out.

Volume 15.18 Å³/atom. Energy +2.3 meV/atom above DFT's lowest, where the learned potential had +12.5 above its own lowest of these.
On the final k-mesh, 3×3×2, the largest force is 0.044 eV/Å.
The gap is 1.41 eV, and direct to within 0.005 eV.
The valence top lies at k = (0.333, 0.000, 0.000) in the calculated cell's axes, and is 61% Au d, 16% O p, 9% Au s, 6% V d and 5% Ag d. Its inverse masses along x, y and z are 0.12, -0.06 and 0.28 per electron mass.
The conduction bottom lies at k = (0.000, 0.333, 0.000) in the calculated cell's axes, and is 75% V d, 14% O p and 5% Au d. Its inverse masses along x, y and z are 0.05, 0.21 and 0.18 per electron mass.
The relaxation and the bands in r²SCAN+rVV10 took 23087 s on 16 CPU cores (Intel(R) Xeon(R) Processor).
In our DFT code, on that code's own k-mesh, r²SCAN without rVV10 gives a gap of 1.39 eV and the hybrid with 17.7% exact exchange 2.47 eV. That share is 1/ε∞, with ε∞ = 5.66 from r²SCAN's linear response for S420, since this one's own ε∞ wasn't calculated. Adding the shift gives 2.49 eV.
The density of states per eV and atom, smeared by 0.1 eV, against the energy in eV from the valence top. An orbital's share counts only what lies in the atoms' spheres. Energies with no states are left out. Columns: total, O p, V d, Ag d, Au d.
-7.6: 0.13 0.06 0.02 0.00 0.03
-7.4: 0.33 0.16 0.04 0.00 0.08
-7.2: 0.17 0.08 0.02 0.00 0.04
-7.0: 0.04 0.02 0.01 0.00 0.01
-6.8: 0.10 0.05 0.01 0.00 0.02
-6.6: 0.42 0.19 0.04 0.00 0.10
-6.4: 0.29 0.14 0.02 0.00 0.07
-6.2: 0.13 0.07 0.03 0.00 0.01
-6.0: 0.59 0.31 0.13 0.01 0.03
-5.8: 0.95 0.46 0.18 0.01 0.08
-5.6: 1.09 0.55 0.20 0.01 0.08
-5.4: 0.89 0.45 0.15 0.01 0.07
-5.2: 0.81 0.39 0.12 0.01 0.08
-5.0: 1.08 0.51 0.14 0.02 0.11
-4.8: 1.10 0.51 0.13 0.03 0.12
-4.6: 1.04 0.48 0.11 0.03 0.13
-4.4: 0.99 0.45 0.10 0.03 0.15
-4.2: 1.00 0.42 0.08 0.03 0.20
-4.0: 1.07 0.42 0.08 0.03 0.26
-3.8: 0.95 0.36 0.06 0.03 0.25
-3.6: 0.92 0.39 0.06 0.04 0.20
-3.4: 0.97 0.39 0.05 0.05 0.24
-3.2: 1.07 0.43 0.05 0.06 0.27
-3.0: 1.12 0.49 0.05 0.08 0.24
-2.8: 1.10 0.47 0.05 0.10 0.24
-2.6: 0.98 0.41 0.04 0.09 0.24
-2.4: 0.96 0.39 0.04 0.07 0.27
-2.2: 0.91 0.31 0.03 0.09 0.32
-2.0: 0.77 0.22 0.03 0.06 0.34
-1.8: 0.90 0.22 0.04 0.09 0.42
-1.6: 0.97 0.25 0.05 0.15 0.38
-1.4: 0.76 0.22 0.04 0.08 0.30
-1.2: 0.74 0.24 0.04 0.05 0.30
-1.0: 0.78 0.25 0.03 0.04 0.32
-0.8: 0.36 0.09 0.01 0.03 0.15
-0.6: 0.10 0.01 0.01 0.01 0.05
-0.4: 0.25 0.04 0.02 0.06 0.07
-0.2: 0.19 0.03 0.01 0.04 0.07
0.0: 0.14 0.02 0.01 0.01 0.07
0.2: 0.01 0.00 0.00 0.00 0.01
1.2: 0.01 0.00 0.01 0.00 0.00
1.4: 0.20 0.03 0.13 0.00 0.01
1.6: 0.38 0.05 0.24 0.00 0.01
1.8: 0.49 0.07 0.31 0.00 0.01
2.0: 0.57 0.08 0.35 0.00 0.02
2.2: 0.53 0.08 0.32 0.00 0.02
2.4: 0.68 0.11 0.42 0.00 0.02
2.6: 0.75 0.12 0.46 0.00 0.02
2.8: 0.70 0.12 0.42 0.00 0.02
3.0: 0.62 0.11 0.37 0.00 0.02
3.2: 0.55 0.10 0.33 0.00 0.01
3.4: 0.65 0.12 0.39 0.00 0.01
3.6: 0.59 0.11 0.34 0.00 0.01
3.8: 0.36 0.06 0.19 0.00 0.01
4.0: 0.37 0.07 0.17 0.00 0.02
4.2: 0.41 0.08 0.18 0.00 0.02
4.4: 0.59 0.13 0.27 0.00 0.02
4.6: 0.66 0.15 0.30 0.00 0.02
4.8: 0.63 0.15 0.27 0.00 0.02

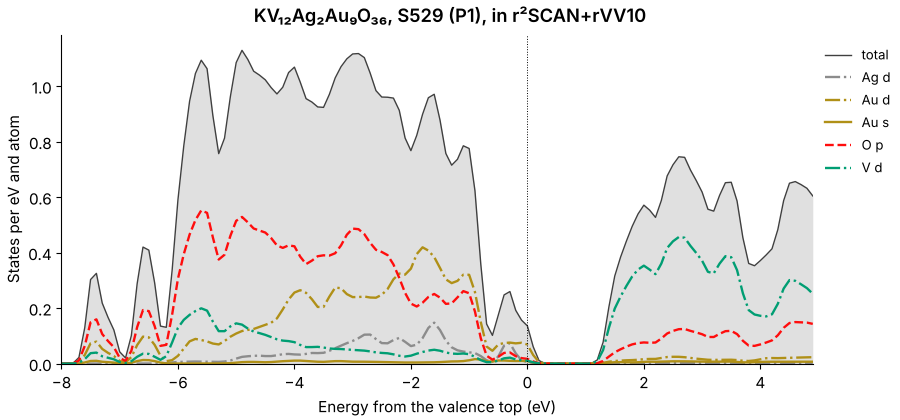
Density of states of S529, smeared by 0.1 eV. The gap on the k-mesh is 1.41 eV. The valence top has most weight on Au d, and the conduction bottom on V d. No bands along a path were calculated for this cell of 60 atoms.

S6, an ordered state, has 60 atoms in the cell that was calculated.
Relaxed:
P1; a 7.436, b 9.765, c 13.112, α 103.1, β 97.9, γ 104.0
K 0.387 0.860 0.746
V 0.572 0.858 0.520
V 0.978 0.153 0.022
V 0.131 0.794 0.466
V 0.375 0.179 0.973
V 0.230 0.530 0.528
V 0.646 0.816 0.023
V 0.798 0.463 0.472
V 0.028 0.844 0.955
V 0.895 0.200 0.529
V 0.328 0.489 0.046
V 0.464 0.123 0.467
V 0.712 0.516 0.979
Ag 0.148 0.760 0.198
Ag 0.184 0.547 0.797
Au 0.857 0.313 0.757
Au 0.481 0.515 0.263
Au 0.523 0.479 0.746
Au 0.796 0.326 0.242
Au 0.139 0.170 0.251
Au 0.215 0.173 0.751
Au 0.828 0.859 0.255
Au 0.486 0.018 0.240
Au 0.869 0.809 0.733
O 0.659 0.768 0.432
O 0.839 0.194 0.939
O 0.070 0.889 0.564
O 0.513 0.129 0.051
O 0.002 0.212 0.662
O 0.296 0.574 0.170
O 0.010 0.792 0.344
O 0.711 0.422 0.844
O 0.359 0.923 0.454
O 0.136 0.040 0.955
O 0.341 0.724 0.527
O 0.213 0.292 0.041
O 0.309 0.431 0.442
O 0.478 0.818 0.934
O 0.710 0.551 0.560
O 0.176 0.819 0.046
O 0.681 0.871 0.646
O 0.944 0.219 0.154
O 0.673 0.444 0.342
O 0.409 0.123 0.844
O 0.021 0.596 0.463
O 0.802 0.703 0.957
O 0.003 0.401 0.541
O 0.859 0.955 0.013
O 0.990 0.117 0.443
O 0.182 0.520 0.957
O 0.380 0.207 0.559
O 0.879 0.510 0.066
O 0.342 0.551 0.659
O 0.637 0.910 0.155
O 0.345 0.120 0.338
O 0.060 0.758 0.830
O 0.689 0.263 0.464
O 0.499 0.379 0.992
O 0.673 0.058 0.528
O 0.558 0.630 0.046
K has 6 O at 2.55–2.89 Å; V has 5 O at 1.58–2.01 Å, not counting any longer bonds; Ag has 3 O at 2.18–2.43 Å; Au has 2 O at 1.97–2.03 Å.
By those neighbours, no two K share an anion; the V polyhedra share corners and edges with one another and form chains; no two Ag share an anion; the Au polyhedra share corners with one another and form isolated groups. All the bonds between cations and anions together form a three-dimensional network.
Volume 14.68 Å³/atom. Energy +19.3 meV/atom above DFT's lowest, where the learned potential had +3.7 above its own lowest of these.
On the final k-mesh, 4×3×2, the largest force is 0.024 eV/Å.
The gap is 1.43 eV, and direct to within 0.005 eV.
The valence top lies at k = (0.500, 0.000, 0.500) in the calculated cell's axes, and is 57% Au d, 19% O p, 12% Au s, 7% Ag d and 4% V d. Its inverse masses along x, y and z are 0.63, 0.48 and 0.02 per electron mass.
The conduction bottom lies at k = (0.500, 0.000, 0.000) in the calculated cell's axes, and is 85% V d and 11% O p. Its inverse masses along x, y and z are 0.05, 0.03 and 0.23 per electron mass.
The relaxation and the bands in r²SCAN+rVV10 took 14067 s on 16 CPU cores (AMD EPYC).
In our DFT code, on that code's own k-mesh, r²SCAN without rVV10 gives a gap of 1.47 eV and the hybrid with 17.7% exact exchange 2.72 eV. That share is 1/ε∞, with ε∞ = 5.66 from r²SCAN's linear response for S420, since this one's own ε∞ wasn't calculated. Adding the shift gives 2.68 eV.

S7, an ordered state, has 60 atoms in the cell that was calculated.
Relaxed:
P1; a 7.438, b 9.807, c 13.175, α 103.3, β 98.2, γ 104.3
K 0.097 0.529 0.761
V 0.563 0.866 0.523
V 0.640 0.816 0.020
V 0.130 0.792 0.464
V 0.030 0.844 0.963
V 0.240 0.527 0.523
V 0.320 0.481 0.035
V 0.800 0.469 0.473
V 0.702 0.512 0.965
V 0.896 0.206 0.533
V 0.990 0.155 0.040
V 0.464 0.128 0.472
V 0.375 0.176 0.976
Ag 0.128 0.738 0.194
Ag 0.854 0.220 0.797
Au 0.524 0.983 0.753
Au 0.490 0.525 0.258
Au 0.195 0.150 0.746
Au 0.797 0.334 0.249
Au 0.144 0.171 0.261
Au 0.874 0.834 0.744
Au 0.813 0.844 0.253
Au 0.481 0.006 0.241
Au 0.545 0.476 0.736
O 0.666 0.787 0.441
O 0.491 0.842 0.934
O 0.062 0.884 0.559
O 0.175 0.803 0.045
O 0.667 0.881 0.658
O 0.301 0.575 0.160
O 0.006 0.786 0.341
O 0.381 0.092 0.841
O 0.359 0.926 0.454
O 0.797 0.705 0.952
O 0.344 0.722 0.519
O 0.870 0.958 0.030
O 0.305 0.426 0.431
O 0.152 0.482 0.945
O 0.727 0.566 0.563
O 0.863 0.509 0.058
O 0.364 0.539 0.645
O 0.951 0.226 0.168
O 0.671 0.453 0.345
O 0.064 0.782 0.836
O 0.023 0.595 0.461
O 0.484 0.368 0.972
O 0.006 0.405 0.541
O 0.534 0.622 0.022
O 0.975 0.115 0.443
O 0.846 0.195 0.957
O 0.368 0.207 0.558
O 0.526 0.143 0.057
O 0.010 0.221 0.662
O 0.622 0.894 0.153
O 0.350 0.115 0.340
O 0.731 0.426 0.838
O 0.686 0.273 0.473
O 0.145 0.043 0.973
O 0.670 0.070 0.540
O 0.226 0.290 0.052
K has 5 O at 2.53–2.86 Å; V has 5 O at 1.58–2.03 Å, not counting any longer bonds; Ag has 3 or 4 O at 2.18–2.66 Å; Au has 2 O at 1.98–2.02 Å.
By those neighbours, no two K share an anion; the V polyhedra share corners and edges with one another and form chains; no two Ag share an anion; the Au polyhedra share corners with one another and form isolated groups. All the bonds between cations and anions together form a three-dimensional network.
Volume 14.76 Å³/atom. Energy +20.3 meV/atom above DFT's lowest, where the learned potential had +4.0 above its own lowest of these.
On the final k-mesh, 4×3×2, the largest force is 0.032 eV/Å.
The gap is 1.47 eV, and the smallest direct one 1.49 eV.
The valence top lies at k = (0.500, 0.000, 0.500) in the calculated cell's axes, and is 54% Au d, 19% O p, 12% Au s, 11% Ag d and 4% V d. Its inverse masses along x, y and z are 0.41, 0.54 and 0.03 per electron mass.
The conduction bottom lies at k = (0.000, 0.000, 0.000) in the calculated cell's axes, and is 83% V d and 13% O p. Its inverse masses along x, y and z are 0.03, 0.09 and 0.07 per electron mass.
The relaxation and the bands in r²SCAN+rVV10 took 14650 s on 16 CPU cores (AMD EPYC).
In our DFT code, on that code's own k-mesh, r²SCAN without rVV10 gives a gap of 1.49 eV and the hybrid with 17.7% exact exchange 2.75 eV. That share is 1/ε∞, with ε∞ = 5.66 from r²SCAN's linear response for S420, since this one's own ε∞ wasn't calculated. Adding the shift gives 2.73 eV.

S8, an ordered state, has 60 atoms in the cell that was calculated.
Relaxed:
P1; a 7.483, b 9.643, c 13.163, α 102.5, β 98.7, γ 103.2
K 0.901 0.950 0.744
V 0.463 0.863 0.530
V 0.224 0.484 0.027
V 0.035 0.796 0.462
V 0.610 0.505 0.972
V 0.129 0.531 0.529
V 0.889 0.148 0.028
V 0.703 0.466 0.474
V 0.274 0.173 0.969
V 0.799 0.197 0.534
V 0.563 0.818 0.032
V 0.370 0.129 0.465
V 0.954 0.835 0.977
Ag 0.245 0.206 0.708
Ag 0.611 0.815 0.296
Au 0.418 0.975 0.752
Au 0.065 0.194 0.253
Au 0.713 0.342 0.245
Au 0.116 0.656 0.761
Au 0.397 0.018 0.240
Au 0.791 0.322 0.756
Au 0.378 0.507 0.256
Au 0.040 0.671 0.241
Au 0.457 0.497 0.746
O 0.569 0.776 0.451
O 0.078 0.514 0.940
O 0.963 0.895 0.553
O 0.750 0.464 0.057
O 0.554 0.868 0.659
O 0.863 0.238 0.156
O 0.578 0.450 0.343
O 0.279 0.090 0.838
O 0.262 0.931 0.456
O 0.376 0.367 0.957
O 0.237 0.723 0.522
O 0.456 0.621 0.040
O 0.212 0.436 0.443
O 0.742 0.166 0.934
O 0.621 0.556 0.563
O 0.427 0.148 0.055
O 0.254 0.554 0.660
O 0.537 0.901 0.156
O 0.263 0.129 0.335
O 0.971 0.755 0.851
O 0.922 0.599 0.465
O 0.048 0.033 0.965
O 0.909 0.397 0.538
O 0.116 0.288 0.031
O 0.876 0.104 0.443
O 0.420 0.841 0.939
O 0.274 0.219 0.548
O 0.109 0.816 0.066
O 0.920 0.204 0.661
O 0.190 0.561 0.157
O 0.911 0.785 0.337
O 0.643 0.434 0.841
O 0.595 0.267 0.469
O 0.728 0.700 0.978
O 0.572 0.063 0.537
O 0.791 0.956 0.038
K has 6 O at 2.53–2.87 Å; V has 5 O at 1.58–2.00 Å, not counting any longer bonds; Ag has 3 O at 2.18–2.41 Å; Au has 2 O at 1.97–2.02 Å.
By those neighbours, no two K share an anion; the V polyhedra share corners and edges with one another and form chains; no two Ag share an anion; the Au polyhedra share corners with one another and form isolated groups. All the bonds between cations and anions together form a three-dimensional network.
Volume 14.71 Å³/atom. Energy +20.4 meV/atom above DFT's lowest, where the learned potential had +4.1 above its own lowest of these.
On the final k-mesh, 3×3×2, the largest force is 0.033 eV/Å.
The gap is 1.52 eV, and direct to within 0.005 eV.
The valence top lies at k = (0.333, 0.000, 0.500) in the calculated cell's axes, and is 51% Au d, 20% O p, 13% Ag d, 11% Au s and 4% V d. Its inverse masses along x, y and z are 0.42, 0.50 and 0.02 per electron mass.
The conduction bottom lies at k = (0.333, 0.000, 0.000) in the calculated cell's axes, and is 85% V d and 11% O p. Its inverse masses along x, y and z are 0.04, 0.07 and 0.19 per electron mass.
The relaxation and the bands in r²SCAN+rVV10 took 9909 s on 16 CPU cores (AMD EPYC).
In our DFT code, on that code's own k-mesh, r²SCAN without rVV10 gives a gap of 1.51 eV and the hybrid with 17.7% exact exchange 2.76 eV. That share is 1/ε∞, with ε∞ = 5.66 from r²SCAN's linear response for S420, since this one's own ε∞ wasn't calculated. Adding the shift gives 2.78 eV.
